# The electronic structure of TlPd2Cl5, state by state

The nominal charges in TlPd2Cl5 are Tl +1, Pd +2 and Cl -1. A search with a learned interatomic potential found its low states, of which a few were chosen to stand for the rest. The states were relaxed in DFT (VASP 6.6.1, r²SCAN+rVV10, PAW, a cutoff of 600 eV, no spin-orbit coupling and no U), keeping their symmetry. They were picked by the potential's energies, as the lowest states of the close polymorphs and of some unlike ones, so some low states are left out. The relaxations used a coarser k-mesh than the final energies and bands. Spins started parallel, so other magnetic orders weren't tried here. A structure is given by its space group, its conventional cell in Å and degrees, and one atom of each site, with its Wyckoff position and fractional coordinates. Wave vectors and meshes refer to the primitive cell that was calculated, which isn't always the one printed. An atom's neighbours are those within 1.2 times the distance of its nearest, with each distance scaled by the two atoms' covalent radii, and any within the sum of those radii.

S1, an ordered state, has 16 atoms in the cell that was calculated.
Its relaxation, from the learned potential's structure, with the volume in Å³/atom, the pressure in GPa, the largest force in eV/Å and the energy in meV/atom above the last step's:
23.652 +0.95 0.223 +1.65
24.128 +0.47 0.220 +1.97
23.754 +0.11 0.013 0.00
Relaxed:
P-1; a 6.436, b 6.795, c 9.265, α 108.0, β 95.4, γ 95.7
Tl 2i 0.799 0.375 0.130
Pd 2i 0.446 0.147 0.670
Pd 2i 0.093 0.082 0.308
Cl 2i 0.888 0.840 0.101
Cl 2i 0.805 0.149 0.438
Cl 2i 0.388 0.025 0.183
Cl 2i 0.704 0.673 0.480
Cl 2i 0.331 0.550 0.197
Tl has 10 Cl at 3.20–3.67 Å; Pd has 4 Cl at 2.30–2.34 Å.
By those neighbours, the Tl polyhedra share corners, edges and faces with one another and form sheets; the Pd polyhedra share corners with one another and form chains. All the bonds between cations and anions together form a three-dimensional network.

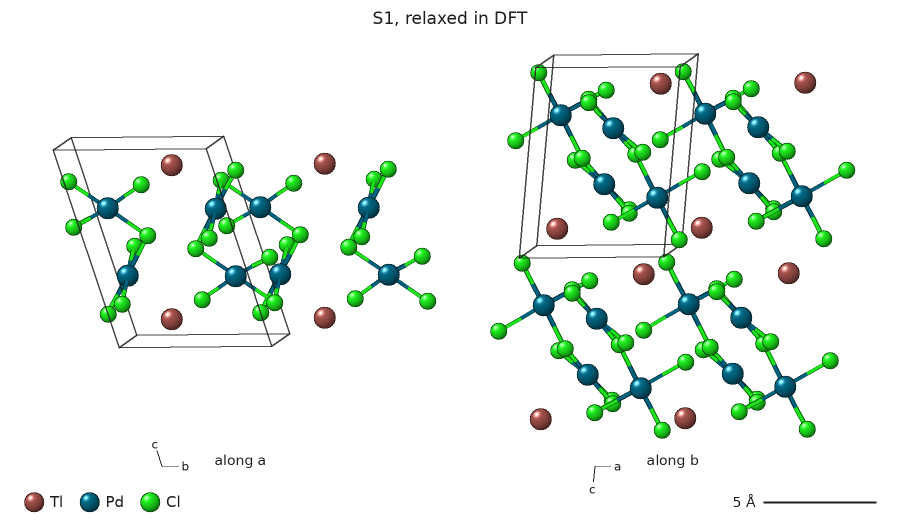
S1, relaxed in DFT, seen along a (left) and along b (right), with its conventional cell outlined. The bonds of Tl are left out.

Volume 23.75 Å³/atom. Energy 0.0 meV/atom above DFT's lowest, where the learned potential had 0.0 above its own lowest of these.
On the final k-mesh, 4×4×3, the largest force is 0.016 eV/Å.
The gap is 1.07 eV, and the smallest direct one 1.08 eV.
The valence top lies at R_2, and is 76% Pd d, 18% Cl p and 3% Tl s. Its inverse masses along x, y and z are 0.39, 0.12 and 0.70 per electron mass.
The conduction bottom lies at k = (0.500, 0.500, 0.333) in the calculated cell's axes, and is 74% Pd d, 20% Cl p and 4% Cl s. Its inverse masses along x, y and z are 0.66, 1.05 and 0.34 per electron mass.
The relaxation and the bands in r²SCAN+rVV10 took 1456 s on 16 CPU cores (AMD EPYC).
In our DFT code, on that code's own k-mesh, r²SCAN without rVV10 gives a gap of 1.19 eV and the hybrid with 18.1% exact exchange 2.72 eV. That share is 1/ε∞, with ε∞ = 5.52 from r²SCAN's linear response for S3, since this one's own ε∞ wasn't calculated. Adding the shift gives 2.60 eV.
The bands nearest the valence top, in eV from it:
Γ: -0.83 -0.74 -0.68 -0.57 -0.56 -0.44 -0.40 -0.18 1.59 1.66 1.75 1.83 4.89 4.89 5.15 5.41
X: -0.76 -0.68 -0.66 -0.63 -0.52 -0.42 -0.37 -0.11 1.49 1.53 1.69 1.94 4.24 4.68 4.88 5.30
Y: -0.82 -0.80 -0.78 -0.67 -0.49 -0.43 -0.38 -0.13 1.49 1.51 1.82 1.93 4.57 4.80 5.31 5.42
Z: -0.75 -0.73 -0.65 -0.62 -0.54 -0.47 -0.46 -0.09 1.21 1.40 1.78 1.88 4.34 4.47 4.87 4.99
R_2: -0.74 -0.72 -0.68 -0.65 -0.48 -0.37 -0.22 0.02 1.10 1.29 1.74 1.97 4.41 4.50 4.68 5.06
T_2: -0.73 -0.67 -0.60 -0.52 -0.45 -0.42 -0.25 -0.17 1.40 1.53 1.67 1.74 4.31 4.55 4.91 5.02
U_2: -0.79 -0.76 -0.67 -0.59 -0.43 -0.41 -0.27 -0.07 1.15 1.51 1.59 1.60 4.31 4.39 4.77 4.94
V_2: -0.78 -0.76 -0.67 -0.65 -0.55 -0.49 -0.35 0.02 1.44 1.48 1.72 1.81 4.55 4.56 4.85 5.34
0.1 of the way from Γ to X: -0.84 -0.75 -0.69 -0.58 -0.53 -0.45 -0.39 -0.18 1.58 1.67 1.75 1.83 4.86 4.90 5.13 5.43
0.2 of the way from Γ to X: -0.85 -0.77 -0.72 -0.59 -0.50 -0.46 -0.38 -0.17 1.56 1.68 1.75 1.83 4.80 4.89 5.08 5.48
0.3 of the way from Γ to X: -0.87 -0.80 -0.74 -0.59 -0.47 -0.47 -0.37 -0.16 1.53 1.69 1.75 1.84 4.71 4.87 5.04 5.45
0.4 of the way from Γ to X: -0.87 -0.82 -0.74 -0.60 -0.47 -0.45 -0.37 -0.14 1.51 1.67 1.75 1.85 4.60 4.84 5.00 5.41
0.5 of the way from Γ to X: -0.87 -0.81 -0.71 -0.62 -0.46 -0.43 -0.39 -0.13 1.50 1.65 1.74 1.88 4.49 4.81 4.97 5.38
0.6 of the way from Γ to X: -0.86 -0.79 -0.69 -0.62 -0.46 -0.41 -0.41 -0.12 1.49 1.62 1.73 1.90 4.39 4.78 4.94 5.35
0.7 of the way from Γ to X: -0.82 -0.76 -0.68 -0.61 -0.47 -0.42 -0.39 -0.12 1.48 1.59 1.71 1.92 4.32 4.75 4.91 5.33
0.8 of the way from Γ to X: -0.79 -0.74 -0.66 -0.59 -0.50 -0.42 -0.38 -0.11 1.48 1.56 1.70 1.93 4.27 4.71 4.89 5.31
0.9 of the way from Γ to X: -0.77 -0.71 -0.66 -0.61 -0.52 -0.42 -0.37 -0.11 1.48 1.54 1.70 1.94 4.25 4.69 4.88 5.30
0.1 of the way from Y to Γ: -0.83 -0.79 -0.78 -0.67 -0.49 -0.43 -0.38 -0.13 1.49 1.51 1.82 1.93 4.57 4.81 5.30 5.42
0.2 of the way from Y to Γ: -0.84 -0.79 -0.76 -0.67 -0.49 -0.43 -0.38 -0.14 1.49 1.53 1.81 1.93 4.59 4.82 5.29 5.43
0.3 of the way from Y to Γ: -0.84 -0.79 -0.73 -0.67 -0.49 -0.42 -0.39 -0.14 1.50 1.55 1.80 1.92 4.62 4.83 5.26 5.43
0.4 of the way from Y to Γ: -0.84 -0.79 -0.71 -0.67 -0.49 -0.42 -0.39 -0.15 1.50 1.57 1.79 1.91 4.66 4.85 5.24 5.42
0.5 of the way from Y to Γ: -0.84 -0.78 -0.68 -0.67 -0.49 -0.42 -0.40 -0.16 1.52 1.60 1.77 1.90 4.70 4.87 5.22 5.41
0.6 of the way from Y to Γ: -0.84 -0.77 -0.67 -0.65 -0.50 -0.42 -0.40 -0.17 1.53 1.62 1.76 1.89 4.75 4.88 5.20 5.41
0.7 of the way from Y to Γ: -0.84 -0.76 -0.68 -0.63 -0.51 -0.42 -0.40 -0.17 1.55 1.65 1.75 1.87 4.80 4.89 5.18 5.40
0.8 of the way from Y to Γ: -0.83 -0.75 -0.68 -0.61 -0.52 -0.43 -0.40 -0.18 1.57 1.66 1.74 1.85 4.84 4.90 5.16 5.41
0.9 of the way from Y to Γ: -0.83 -0.74 -0.68 -0.58 -0.54 -0.44 -0.40 -0.18 1.59 1.66 1.75 1.84 4.87 4.90 5.15 5.41
0.1 of the way from Γ to Z: -0.83 -0.74 -0.68 -0.58 -0.54 -0.44 -0.40 -0.18 1.57 1.67 1.75 1.83 4.88 4.90 5.16 5.38
0.2 of the way from Γ to Z: -0.82 -0.76 -0.67 -0.60 -0.53 -0.44 -0.41 -0.17 1.54 1.68 1.74 1.84 4.83 4.89 5.17 5.30
0.3 of the way from Γ to Z: -0.82 -0.77 -0.67 -0.62 -0.52 -0.45 -0.41 -0.16 1.49 1.66 1.74 1.84 4.77 4.89 5.14 5.23
0.4 of the way from Γ to Z: -0.80 -0.78 -0.66 -0.64 -0.51 -0.45 -0.42 -0.15 1.43 1.62 1.75 1.84 4.69 4.87 5.06 5.19
0.5 of the way from Γ to Z: -0.79 -0.77 -0.67 -0.65 -0.51 -0.46 -0.42 -0.14 1.38 1.57 1.76 1.84 4.61 4.83 4.98 5.13
0.6 of the way from Γ to Z: -0.77 -0.75 -0.69 -0.64 -0.52 -0.46 -0.43 -0.12 1.32 1.52 1.77 1.85 4.52 4.75 4.94 5.07
0.7 of the way from Γ to Z: -0.75 -0.72 -0.71 -0.63 -0.53 -0.46 -0.44 -0.11 1.28 1.47 1.78 1.86 4.44 4.66 4.91 5.02
0.8 of the way from Γ to Z: -0.74 -0.73 -0.69 -0.62 -0.54 -0.46 -0.45 -0.10 1.24 1.43 1.78 1.87 4.38 4.57 4.89 5.00
0.9 of the way from Γ to Z: -0.75 -0.73 -0.66 -0.62 -0.54 -0.47 -0.46 -0.09 1.22 1.41 1.78 1.87 4.35 4.50 4.87 4.99
0.1 of the way from R_2 to Γ: -0.74 -0.73 -0.69 -0.63 -0.49 -0.38 -0.22 0.02 1.11 1.30 1.74 1.96 4.40 4.51 4.68 5.08
0.2 of the way from R_2 to Γ: -0.77 -0.75 -0.69 -0.60 -0.50 -0.39 -0.24 0.01 1.14 1.34 1.73 1.95 4.38 4.52 4.70 5.15
0.3 of the way from R_2 to Γ: -0.78 -0.74 -0.69 -0.60 -0.51 -0.41 -0.26 -0.01 1.19 1.40 1.71 1.92 4.35 4.56 4.73 5.24
0.4 of the way from R_2 to Γ: -0.78 -0.74 -0.66 -0.62 -0.49 -0.43 -0.31 -0.03 1.26 1.47 1.69 1.89 4.34 4.63 4.77 5.32
0.5 of the way from R_2 to Γ: -0.78 -0.75 -0.65 -0.61 -0.46 -0.44 -0.36 -0.06 1.34 1.55 1.67 1.86 4.37 4.71 4.81 5.39
0.6 of the way from R_2 to Γ: -0.79 -0.77 -0.66 -0.60 -0.47 -0.42 -0.41 -0.10 1.42 1.62 1.66 1.83 4.45 4.80 4.87 5.44
0.7 of the way from R_2 to Γ: -0.80 -0.76 -0.69 -0.60 -0.49 -0.44 -0.41 -0.13 1.50 1.64 1.70 1.81 4.57 4.86 4.94 5.47
0.8 of the way from R_2 to Γ: -0.83 -0.74 -0.70 -0.60 -0.50 -0.45 -0.40 -0.15 1.56 1.64 1.74 1.81 4.70 4.89 5.02 5.47
0.9 of the way from R_2 to Γ: -0.83 -0.74 -0.69 -0.59 -0.53 -0.45 -0.40 -0.17 1.58 1.65 1.75 1.82 4.83 4.91 5.10 5.44
0.1 of the way from Γ to T_2: -0.83 -0.74 -0.68 -0.57 -0.55 -0.44 -0.40 -0.18 1.59 1.66 1.75 1.83 4.87 4.91 5.15 5.40
0.2 of the way from Γ to T_2: -0.83 -0.74 -0.67 -0.58 -0.54 -0.44 -0.40 -0.17 1.58 1.66 1.74 1.81 4.82 4.90 5.14 5.35
0.3 of the way from Γ to T_2: -0.83 -0.73 -0.66 -0.60 -0.54 -0.43 -0.39 -0.17 1.56 1.66 1.73 1.78 4.76 4.88 5.11 5.30
0.4 of the way from Γ to T_2: -0.80 -0.71 -0.65 -0.61 -0.53 -0.43 -0.37 -0.17 1.54 1.66 1.72 1.75 4.69 4.85 5.07 5.24
0.5 of the way from Γ to T_2: -0.78 -0.69 -0.64 -0.62 -0.52 -0.42 -0.35 -0.16 1.51 1.66 1.69 1.74 4.59 4.81 5.03 5.17
0.6 of the way from Γ to T_2: -0.76 -0.67 -0.62 -0.60 -0.51 -0.42 -0.33 -0.16 1.48 1.64 1.67 1.74 4.50 4.75 4.99 5.11
0.7 of the way from Γ to T_2: -0.75 -0.67 -0.61 -0.56 -0.51 -0.41 -0.30 -0.16 1.45 1.60 1.67 1.74 4.42 4.68 4.96 5.07
0.8 of the way from Γ to T_2: -0.74 -0.67 -0.60 -0.53 -0.49 -0.41 -0.28 -0.16 1.42 1.56 1.67 1.74 4.36 4.61 4.93 5.04
0.9 of the way from Γ to T_2: -0.73 -0.67 -0.60 -0.52 -0.47 -0.41 -0.26 -0.17 1.40 1.54 1.67 1.74 4.32 4.57 4.92 5.03
0.1 of the way from U_2 to Γ: -0.79 -0.76 -0.67 -0.59 -0.45 -0.41 -0.27 -0.07 1.16 1.51 1.58 1.62 4.27 4.46 4.75 4.98
0.2 of the way from U_2 to Γ: -0.78 -0.74 -0.68 -0.59 -0.48 -0.41 -0.29 -0.07 1.20 1.52 1.58 1.64 4.23 4.57 4.73 5.06
0.3 of the way from U_2 to Γ: -0.77 -0.71 -0.68 -0.58 -0.51 -0.43 -0.32 -0.08 1.26 1.53 1.59 1.68 4.22 4.68 4.73 5.14
0.4 of the way from U_2 to Γ: -0.78 -0.70 -0.69 -0.58 -0.53 -0.46 -0.35 -0.09 1.33 1.54 1.61 1.71 4.25 4.75 4.81 5.22
0.5 of the way from U_2 to Γ: -0.79 -0.72 -0.69 -0.59 -0.53 -0.46 -0.38 -0.10 1.41 1.56 1.64 1.74 4.33 4.78 4.92 5.30
0.6 of the way from U_2 to Γ: -0.80 -0.74 -0.71 -0.59 -0.53 -0.44 -0.41 -0.12 1.48 1.57 1.68 1.77 4.44 4.82 5.01 5.36
0.7 of the way from U_2 to Γ: -0.80 -0.75 -0.72 -0.58 -0.53 -0.45 -0.41 -0.15 1.55 1.58 1.71 1.80 4.58 4.86 5.07 5.39
0.8 of the way from U_2 to Γ: -0.82 -0.76 -0.70 -0.57 -0.54 -0.46 -0.40 -0.16 1.59 1.61 1.73 1.82 4.73 4.88 5.11 5.41
0.9 of the way from U_2 to Γ: -0.83 -0.75 -0.69 -0.57 -0.55 -0.45 -0.40 -0.17 1.59 1.65 1.75 1.83 4.84 4.90 5.14 5.41
0.1 of the way from Γ to V_2: -0.83 -0.75 -0.69 -0.57 -0.54 -0.45 -0.39 -0.18 1.59 1.66 1.75 1.84 4.88 4.89 5.16 5.42
0.2 of the way from Γ to V_2: -0.84 -0.77 -0.72 -0.57 -0.53 -0.45 -0.37 -0.18 1.59 1.65 1.74 1.84 4.83 4.87 5.18 5.39
0.3 of the way from Γ to V_2: -0.85 -0.79 -0.74 -0.58 -0.52 -0.43 -0.35 -0.17 1.56 1.65 1.73 1.85 4.77 4.83 5.16 5.30
0.4 of the way from Γ to V_2: -0.87 -0.79 -0.75 -0.60 -0.52 -0.40 -0.36 -0.16 1.52 1.65 1.73 1.85 4.70 4.79 5.08 5.29
0.5 of the way from Γ to V_2: -0.87 -0.78 -0.71 -0.62 -0.52 -0.40 -0.36 -0.12 1.47 1.65 1.73 1.85 4.63 4.73 5.00 5.30
0.6 of the way from Γ to V_2: -0.85 -0.77 -0.67 -0.64 -0.53 -0.43 -0.35 -0.08 1.43 1.63 1.72 1.84 4.58 4.68 4.95 5.32
0.7 of the way from Γ to V_2: -0.83 -0.74 -0.68 -0.61 -0.54 -0.48 -0.35 -0.04 1.40 1.60 1.72 1.83 4.55 4.63 4.90 5.34
0.8 of the way from Γ to V_2: -0.81 -0.72 -0.71 -0.60 -0.54 -0.51 -0.35 -0.01 1.40 1.56 1.72 1.82 4.54 4.59 4.87 5.36
0.9 of the way from Γ to V_2: -0.79 -0.74 -0.69 -0.62 -0.55 -0.50 -0.35 0.02 1.41 1.52 1.72 1.81 4.55 4.57 4.86 5.36
The density of states per eV and atom, smeared by 0.1 eV, against the energy in eV from the valence top. An orbital's share counts only what lies in the atoms' spheres. Energies with no states are left out. Columns: total, Cl p, Pd d, Tl s, Tl p.
-6.0: 0.11 0.03 0.02 0.00 0.00
-5.8: 0.68 0.16 0.13 0.02 0.00
-5.6: 1.05 0.25 0.23 0.03 0.00
-5.4: 0.92 0.22 0.20 0.03 0.00
-5.2: 0.94 0.22 0.19 0.04 0.00
-5.0: 0.98 0.23 0.20 0.04 0.00
-4.8: 0.88 0.21 0.17 0.03 0.00
-4.6: 0.70 0.17 0.12 0.03 0.00
-4.4: 0.74 0.19 0.10 0.05 0.00
-4.2: 1.05 0.28 0.13 0.05 0.00
-4.0: 1.05 0.28 0.15 0.04 0.00
-3.8: 1.01 0.28 0.17 0.03 0.00
-3.6: 0.77 0.20 0.14 0.03 0.00
-3.4: 0.71 0.19 0.14 0.03 0.00
-3.2: 0.71 0.20 0.13 0.01 0.00
-3.0: 0.88 0.25 0.17 0.01 0.00
-2.8: 1.07 0.29 0.23 0.01 0.00
-2.6: 1.15 0.32 0.26 0.02 0.00
-2.4: 1.20 0.33 0.28 0.03 0.00
-2.2: 1.04 0.28 0.26 0.05 0.00
-2.0: 0.93 0.26 0.22 0.04 0.00
-1.8: 0.92 0.26 0.23 0.03 0.00
-1.6: 0.76 0.18 0.25 0.02 0.00
-1.4: 1.14 0.19 0.57 0.01 0.00
-1.2: 1.36 0.21 0.72 0.01 0.00
-1.0: 1.59 0.24 0.85 0.02 0.00
-0.8: 1.91 0.32 1.00 0.02 0.00
-0.6: 1.56 0.26 0.82 0.03 0.00
-0.4: 1.26 0.21 0.64 0.05 0.00
-0.2: 0.53 0.08 0.29 0.02 0.00
0.0: 0.34 0.05 0.20 0.00 0.00
0.2: 0.02 0.00 0.01 0.00 0.00
1.0: 0.03 0.00 0.01 0.00 0.00
1.2: 0.23 0.04 0.12 0.00 0.00
1.4: 0.59 0.12 0.29 0.00 0.00
1.6: 0.74 0.16 0.36 0.00 0.00
1.8: 0.67 0.16 0.32 0.00 0.00
2.0: 0.23 0.06 0.11 0.00 0.00
2.2: 0.01 0.00 0.00 0.00 0.00
4.2: 0.10 0.01 0.00 0.00 0.02
4.4: 0.36 0.02 0.01 0.00 0.08
4.6: 0.53 0.03 0.02 0.00 0.13
4.8: 0.64 0.04 0.02 0.00 0.16
5.0: 0.42 0.03 0.01 0.00 0.11
5.2: 0.27 0.02 0.01 0.00 0.07
5.4: 0.59 0.05 0.01 0.00 0.16
5.6: 0.48 0.03 0.01 0.00 0.14
5.8: 0.29 0.02 0.00 0.00 0.09
6.0: 0.20 0.02 0.01 0.00 0.03
6.2: 0.32 0.03 0.02 0.00 0.02
6.4: 0.16 0.01 0.01 0.00 0.01
6.6: 0.12 0.01 0.00 0.00 0.00
6.8: 0.26 0.02 0.01 0.00 0.00
7.0: 0.46 0.03 0.01 0.00 0.01
7.2: 0.50 0.04 0.01 0.00 0.01
7.4: 0.50 0.04 0.01 0.00 0.02
7.6: 0.45 0.04 0.01 0.00 0.02
7.8: 0.42 0.03 0.01 0.00 0.02
8.0: 0.34 0.02 0.01 0.00 0.02
8.2: 0.29 0.02 0.01 0.00 0.01
8.4: 0.35 0.02 0.01 0.00 0.01
8.6: 0.29 0.02 0.01 0.00 0.01
8.8: 0.44 0.02 0.01 0.00 0.01
9.0: 0.44 0.02 0.01 0.00 0.01
9.2: 0.44 0.02 0.01 0.00 0.01
9.4: 0.55 0.03 0.01 0.00 0.01
9.6: 0.63 0.03 0.01 0.00 0.01
9.8: 0.72 0.03 0.01 0.00 0.01
10.0: 0.70 0.03 0.02 0.00 0.01
10.2: 0.79 0.04 0.02 0.00 0.01
10.4: 0.81 0.04 0.02 0.00 0.02
10.6: 0.74 0.03 0.02 0.01 0.01
10.8: 0.80 0.04 0.02 0.01 0.01
11.0: 0.83 0.04 0.02 0.01 0.01
11.2: 0.72 0.04 0.02 0.01 0.01
11.4: 0.90 0.04 0.02 0.01 0.01

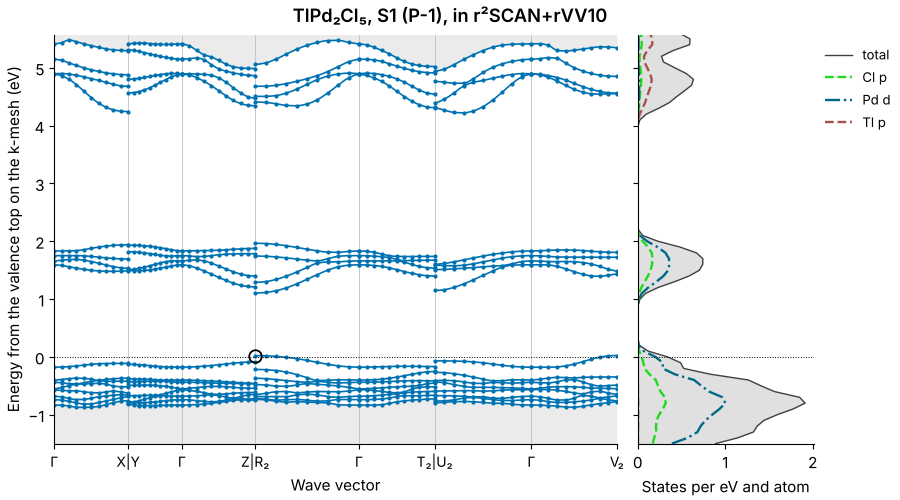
Bands and density of states of S1, in its cell of 16 atoms. The gap is 1.07 eV and indirect. The valence top lies at R₂ with most weight on Pd d, and the conduction bottom at k = (0.50, 0.50, 0.33) in the calculated cell's axes with most on Pd d. Dots are calculated levels and lines join them in order of energy; only 16 bands round the valence top were kept, and any others lie in the grey areas. A ring marks the valence top.

S10, an ordered state, has 16 atoms in the cell that was calculated.
Its relaxation, from the learned potential's structure, with the volume in Å³/atom, the pressure in GPa, the largest force in eV/Å and the energy in meV/atom above the last step's:
24.441 +0.84 0.255 +1.78
24.933 +0.42 0.247 +2.37
24.370 +0.17 0.027 +0.10
24.472 -0.01 0.040 +0.11
24.441 +0.12 0.002 0.00
Relaxed:
P-1; a 7.695, b 7.721, c 8.108, α 98.5, β 104.5, γ 118.1
Tl 2i 0.254 0.583 0.347
Pd 1a 0.000 0.000 0.000
Pd 1d 0.500 0.000 0.000
Pd 2i 0.739 0.776 0.303
Cl 2i 0.654 0.028 0.295
Cl 2i 0.291 0.286 0.995
Cl 2i 0.248 0.177 0.406
Cl 2i 0.167 0.814 0.015
Cl 2i 0.182 0.473 0.680
Tl has 9 Cl at 3.05–3.54 Å; Pd has 4 Cl at 2.28–2.33 Å.
By those neighbours, the Tl polyhedra share edges with one another and form a three-dimensional network; the Pd polyhedra share corners with one another and form chains. All the bonds between cations and anions together form a three-dimensional network.

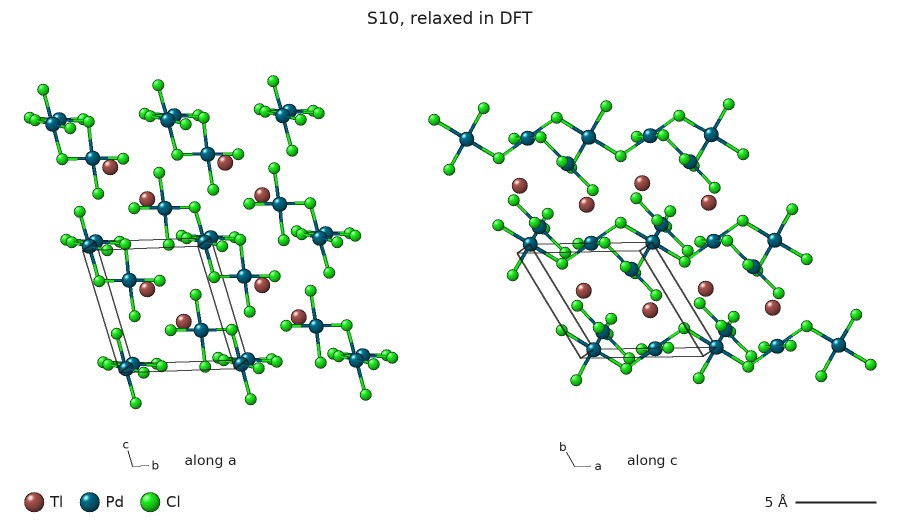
S10, relaxed in DFT, seen along a (left) and along c (right), with its conventional cell outlined. The bonds of Tl are left out.

Volume 24.44 Å³/atom. Energy +6.0 meV/atom above DFT's lowest, where the learned potential had +4.0 above its own lowest of these.
On the final k-mesh, 4×4×3, the largest force is 0.003 eV/Å.
The gap is 1.07 eV, and the smallest direct one 1.10 eV.
The valence top lies at Y, and is 61% Pd d, 23% Cl p and 13% Tl s. Its inverse masses along x, y and z are 0.23, 0.23 and 0.89 per electron mass.
The conduction bottom lies at 0.5 of the way from Γ to V, and is 72% Pd d and 24% Cl p. Its inverse masses along x, y and z are 0.46, 0.97 and 0.16 per electron mass.
The relaxation and the bands in r²SCAN+rVV10 took 1935 s on 16 CPU cores (AMD EPYC).
In our DFT code, on that code's own k-mesh, r²SCAN without rVV10 gives a gap of 1.13 eV and the hybrid with 18.1% exact exchange 2.53 eV. That share is 1/ε∞, with ε∞ = 5.52 from r²SCAN's linear response for S3, since this one's own ε∞ wasn't calculated. Adding the shift gives 2.48 eV.
The bands nearest the valence top, in eV from it:
Γ: -0.74 -0.69 -0.58 -0.57 -0.52 -0.32 -0.29 -0.12 1.09 1.38 1.40 1.84 5.12 5.17 5.21 5.53
X: -0.74 -0.72 -0.66 -0.53 -0.44 -0.43 -0.27 -0.16 1.12 1.55 1.73 1.91 4.61 4.89 5.37 5.40
Y: -0.73 -0.71 -0.65 -0.53 -0.49 -0.39 -0.33 0.00 1.10 1.27 1.68 1.79 4.56 4.80 4.84 5.01
Z: -0.74 -0.69 -0.56 -0.53 -0.49 -0.40 -0.21 -0.02 1.33 1.48 1.78 2.02 4.43 4.69 5.36 5.41
R: -0.78 -0.75 -0.66 -0.50 -0.44 -0.43 -0.32 -0.31 1.33 1.40 1.76 1.86 4.48 4.78 4.91 4.92
T: -0.86 -0.69 -0.69 -0.58 -0.53 -0.45 -0.34 -0.11 1.28 1.42 1.54 1.56 4.68 4.87 5.08 5.09
U: -0.62 -0.57 -0.50 -0.49 -0.40 -0.36 -0.22 -0.20 1.30 1.74 1.95 2.13 4.80 4.93 5.11 5.20
V: -0.84 -0.73 -0.73 -0.59 -0.49 -0.31 -0.24 -0.21 1.11 1.35 1.99 2.04 4.74 4.79 4.91 4.95
0.25 of the way from Γ to X: -0.75 -0.68 -0.62 -0.55 -0.51 -0.34 -0.26 -0.14 1.10 1.38 1.49 1.84 4.98 5.18 5.20 5.46
0.5 of the way from Γ to X: -0.76 -0.67 -0.64 -0.55 -0.53 -0.33 -0.25 -0.17 1.10 1.44 1.63 1.83 4.78 5.06 5.26 5.43
0.75 of the way from Γ to X: -0.79 -0.68 -0.65 -0.56 -0.50 -0.36 -0.27 -0.17 1.11 1.51 1.72 1.86 4.65 4.94 5.32 5.43
0.25 of the way from Y to Γ: -0.76 -0.70 -0.62 -0.56 -0.49 -0.43 -0.30 -0.02 1.09 1.31 1.60 1.82 4.64 4.87 4.87 5.05
0.5 of the way from Y to Γ: -0.77 -0.70 -0.64 -0.57 -0.51 -0.41 -0.26 -0.06 1.08 1.36 1.49 1.84 4.86 4.96 5.05 5.13
0.75 of the way from Y to Γ: -0.73 -0.70 -0.64 -0.55 -0.53 -0.35 -0.26 -0.11 1.09 1.38 1.42 1.84 5.05 5.08 5.23 5.28
0.25 of the way from Γ to Z: -0.73 -0.69 -0.59 -0.57 -0.48 -0.34 -0.27 -0.11 1.14 1.39 1.46 1.87 4.97 5.08 5.24 5.48
0.5 of the way from Γ to Z: -0.73 -0.65 -0.60 -0.56 -0.46 -0.38 -0.23 -0.07 1.23 1.41 1.59 1.92 4.69 4.94 5.27 5.43
0.75 of the way from Γ to Z: -0.74 -0.67 -0.58 -0.55 -0.47 -0.40 -0.21 -0.03 1.30 1.46 1.73 1.99 4.50 4.77 5.32 5.40
0.25 of the way from R to Γ: -0.80 -0.72 -0.67 -0.60 -0.44 -0.39 -0.34 -0.26 1.26 1.44 1.76 1.81 4.55 4.86 4.95 4.99
0.5 of the way from R to Γ: -0.82 -0.71 -0.70 -0.60 -0.49 -0.35 -0.32 -0.20 1.17 1.44 1.65 1.80 4.73 5.02 5.05 5.15
0.75 of the way from R to Γ: -0.77 -0.72 -0.61 -0.57 -0.52 -0.34 -0.28 -0.15 1.12 1.39 1.48 1.83 4.98 5.11 5.18 5.34
0.25 of the way from Γ to T: -0.73 -0.72 -0.63 -0.55 -0.51 -0.33 -0.32 -0.11 1.13 1.38 1.42 1.81 5.05 5.06 5.19 5.38
0.5 of the way from Γ to T: -0.77 -0.71 -0.69 -0.59 -0.45 -0.38 -0.38 -0.09 1.20 1.40 1.44 1.74 4.86 4.95 5.13 5.27
0.75 of the way from Γ to T: -0.81 -0.74 -0.69 -0.60 -0.46 -0.43 -0.38 -0.09 1.26 1.43 1.46 1.65 4.72 4.88 5.06 5.22
0.25 of the way from U to Γ: -0.71 -0.59 -0.55 -0.52 -0.43 -0.36 -0.20 -0.16 1.28 1.68 1.89 2.07 4.82 5.00 5.12 5.23
0.5 of the way from U to Γ: -0.80 -0.65 -0.59 -0.56 -0.49 -0.35 -0.17 -0.15 1.21 1.55 1.71 1.95 4.91 5.12 5.14 5.33
0.75 of the way from U to Γ: -0.78 -0.68 -0.60 -0.55 -0.53 -0.35 -0.22 -0.13 1.13 1.43 1.50 1.87 5.05 5.12 5.22 5.42
0.25 of the way from Γ to V: -0.73 -0.70 -0.63 -0.60 -0.48 -0.35 -0.26 -0.14 1.08 1.39 1.50 1.86 4.89 5.01 5.19 5.34
0.5 of the way from Γ to V: -0.75 -0.72 -0.61 -0.52 -0.49 -0.43 -0.23 -0.20 1.07 1.46 1.66 1.93 4.67 4.80 5.03 5.21
0.75 of the way from Γ to V: -0.83 -0.74 -0.62 -0.56 -0.51 -0.33 -0.26 -0.20 1.08 1.40 1.89 2.01 4.70 4.76 4.88 5.07
The density of states per eV and atom, smeared by 0.1 eV, against the energy in eV from the valence top. An orbital's share counts only what lies in the atoms' spheres. Energies with no states are left out. Columns: total, Cl p, Pd d, Tl s, Tl p.
-6.2: 0.11 0.03 0.02 0.00 0.00
-6.0: 0.36 0.09 0.06 0.00 0.00
-5.8: 0.68 0.17 0.15 0.01 0.00
-5.6: 0.78 0.18 0.18 0.02 0.00
-5.4: 0.76 0.18 0.14 0.04 0.00
-5.2: 0.89 0.21 0.16 0.04 0.00
-5.0: 1.08 0.26 0.21 0.04 0.00
-4.8: 1.07 0.26 0.21 0.03 0.00
-4.6: 0.84 0.21 0.14 0.04 0.00
-4.4: 0.67 0.16 0.10 0.05 0.00
-4.2: 0.70 0.18 0.10 0.05 0.00
-4.0: 0.68 0.18 0.09 0.04 0.00
-3.8: 0.84 0.24 0.12 0.02 0.00
-3.6: 1.15 0.33 0.18 0.02 0.00
-3.4: 1.13 0.32 0.20 0.02 0.00
-3.2: 0.85 0.25 0.15 0.01 0.00
-3.0: 0.91 0.26 0.18 0.01 0.00
-2.8: 1.25 0.35 0.26 0.02 0.00
-2.6: 1.02 0.29 0.22 0.03 0.00
-2.4: 0.87 0.26 0.17 0.03 0.00
-2.2: 0.87 0.25 0.18 0.03 0.00
-2.0: 0.73 0.19 0.18 0.04 0.00
-1.8: 0.85 0.19 0.30 0.03 0.00
-1.6: 1.32 0.28 0.52 0.02 0.00
-1.4: 1.36 0.25 0.64 0.02 0.00
-1.2: 1.21 0.19 0.64 0.01 0.00
-1.0: 1.40 0.20 0.77 0.01 0.00
-0.8: 1.51 0.22 0.84 0.02 0.01
-0.6: 1.64 0.26 0.87 0.03 0.00
-0.4: 1.35 0.21 0.71 0.04 0.00
-0.2: 0.83 0.13 0.42 0.05 0.00
0.0: 0.25 0.04 0.12 0.02 0.00
0.2: 0.01 0.00 0.00 0.00 0.00
1.0: 0.10 0.02 0.05 0.00 0.00
1.2: 0.42 0.08 0.22 0.00 0.00
1.4: 0.56 0.11 0.28 0.00 0.00
1.6: 0.45 0.09 0.22 0.00 0.00
1.8: 0.59 0.13 0.28 0.00 0.00
2.0: 0.34 0.08 0.16 0.00 0.00
2.2: 0.03 0.01 0.01 0.00 0.00
4.4: 0.04 0.00 0.00 0.00 0.01
4.6: 0.39 0.02 0.01 0.00 0.09
4.8: 0.63 0.04 0.02 0.00 0.15
5.0: 0.70 0.04 0.02 0.00 0.17
5.2: 0.70 0.05 0.01 0.00 0.18
5.4: 0.55 0.04 0.01 0.00 0.15
5.6: 0.40 0.03 0.01 0.00 0.11
5.8: 0.28 0.02 0.00 0.00 0.08
6.0: 0.07 0.00 0.00 0.00 0.02
6.2: 0.02 0.00 0.00 0.00 0.00
6.4: 0.21 0.02 0.01 0.00 0.01
6.6: 0.35 0.03 0.01 0.00 0.01
6.8: 0.41 0.03 0.01 0.00 0.01
7.0: 0.57 0.05 0.02 0.00 0.02
7.2: 0.54 0.05 0.02 0.00 0.02
7.4: 0.45 0.04 0.01 0.00 0.01
7.6: 0.49 0.04 0.01 0.00 0.02
7.8: 0.45 0.04 0.01 0.00 0.02
8.0: 0.28 0.02 0.01 0.00 0.01
8.2: 0.24 0.01 0.00 0.00 0.01
8.4: 0.45 0.03 0.01 0.00 0.01
8.6: 0.44 0.02 0.01 0.00 0.01

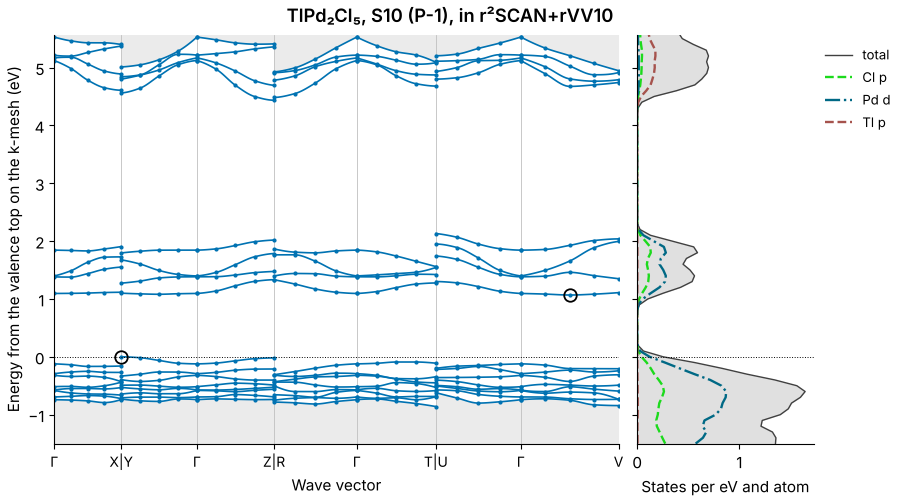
Bands and density of states of S10, in its cell of 16 atoms. The gap is 1.07 eV and indirect. The valence top lies at Y with most weight on Pd d, and the conduction bottom between Γ and V with most on Pd d. Dots are calculated levels and lines join them in order of energy; only 16 bands round the valence top were kept, and any others lie in the grey areas. Rings mark the band edges.

S11, an ordered state, has 16 atoms in the cell that was calculated.
Its relaxation, from the learned potential's structure, with the volume in Å³/atom, the pressure in GPa, the largest force in eV/Å and the energy in meV/atom above the last step's:
24.685 +0.79 0.207 +1.58
25.181 +0.40 0.203 +2.08
24.634 +0.10 0.025 +0.06
24.656 +0.15 0.011 +0.01
24.718 +0.07 0.008 0.00
Relaxed:
P-1; a 6.472, b 6.707, c 10.261, α 98.5, β 108.3, γ 105.1
Tl 2i 0.237 0.085 0.346
Pd 2i 0.617 0.670 0.191
Pd 1d 0.500 0.000 0.000
Pd 1g 0.000 0.500 0.500
Cl 2i 0.066 0.435 0.723
Cl 2i 0.713 0.247 0.918
Cl 2i 0.516 0.423 0.640
Cl 2i 0.783 0.144 0.397
Cl 2i 0.251 0.197 0.980
Tl has 8 Cl at 3.15–3.62 Å; Pd has 4 Cl at 2.27–2.36 Å.
By those neighbours, the Tl polyhedra share corners and edges with one another and form sheets; the Pd polyhedra share corners and edges with one another and form chains. All the bonds between cations and anions together form a three-dimensional network.

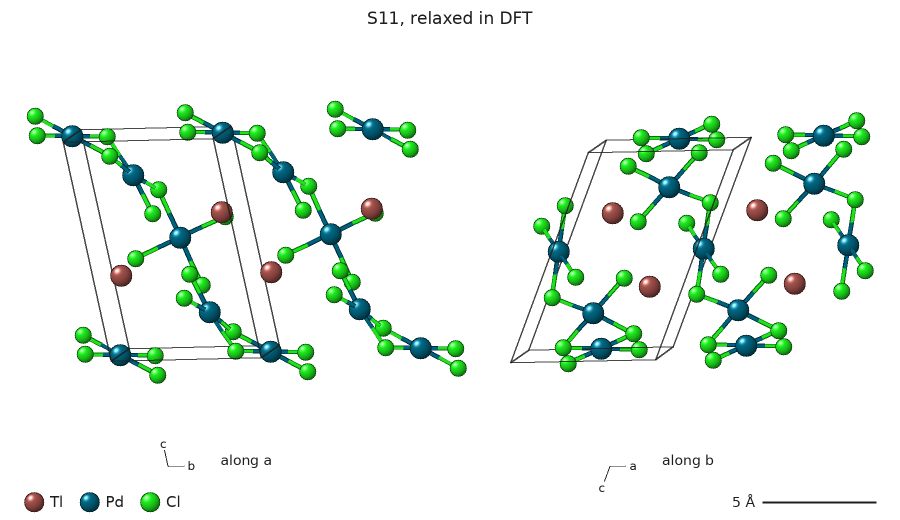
S11, relaxed in DFT, seen along a (left) and along b (right), with its conventional cell outlined. The bonds of Tl are left out.

Volume 24.72 Å³/atom. Energy +13.9 meV/atom above DFT's lowest, where the learned potential had +4.2 above its own lowest of these.
On the final k-mesh, 4×4×3, the largest force is 0.007 eV/Å.
The gap is 1.03 eV, and the smallest direct one 1.06 eV.
The valence top lies at R, and is 55% Pd d, 30% Cl p and 14% Tl s. Its inverse masses along x, y and z are 1.06, 0.74 and 0.43 per electron mass.
The conduction bottom lies at Z, and is 72% Pd d, 23% Cl p and 4% Cl s. Its inverse masses along x, y and z are 0.76, 0.91 and 1.02 per electron mass.
The relaxation and the bands in r²SCAN+rVV10 took 1743 s on 16 CPU cores (AMD EPYC).
In our DFT code, on that code's own k-mesh, r²SCAN without rVV10 gives a gap of 1.04 eV and the hybrid with 18.1% exact exchange 2.52 eV. That share is 1/ε∞, with ε∞ = 5.52 from r²SCAN's linear response for S3, since this one's own ε∞ wasn't calculated. Adding the shift gives 2.51 eV.
The bands nearest the valence top, in eV from it:
Γ: -0.84 -0.76 -0.63 -0.56 -0.53 -0.49 -0.36 -0.33 1.37 1.61 1.61 1.86 4.81 4.95 5.21 5.31
X: -0.84 -0.78 -0.68 -0.59 -0.57 -0.52 -0.37 -0.28 1.37 1.50 1.76 1.82 4.50 4.93 5.24 5.26
Y: -0.80 -0.72 -0.59 -0.57 -0.55 -0.51 -0.47 -0.35 1.33 1.37 1.77 1.83 4.47 4.64 5.22 5.33
Z: -0.80 -0.70 -0.66 -0.61 -0.51 -0.37 -0.35 -0.14 1.05 1.35 1.64 1.88 3.83 4.39 5.13 5.19
R: -0.80 -0.78 -0.62 -0.61 -0.54 -0.41 -0.21 0.02 1.08 1.13 1.61 1.90 3.97 4.57 4.94 5.09
T: -0.74 -0.69 -0.65 -0.55 -0.54 -0.27 -0.20 -0.09 1.15 1.34 1.39 1.75 4.02 4.60 4.88 5.01
U: -0.73 -0.68 -0.59 -0.52 -0.43 -0.40 -0.35 -0.23 1.31 1.43 1.48 1.72 3.85 4.56 4.83 5.16
V: -0.78 -0.68 -0.61 -0.59 -0.58 -0.55 -0.40 -0.34 1.26 1.58 1.61 1.84 4.50 5.00 5.17 5.33
0.25 of the way from Γ to X: -0.81 -0.77 -0.64 -0.59 -0.56 -0.44 -0.37 -0.33 1.37 1.57 1.66 1.86 4.74 4.96 5.20 5.31
0.5 of the way from Γ to X: -0.81 -0.74 -0.65 -0.64 -0.57 -0.42 -0.37 -0.32 1.37 1.54 1.70 1.85 4.62 4.96 5.21 5.28
0.75 of the way from Γ to X: -0.84 -0.74 -0.68 -0.63 -0.58 -0.47 -0.37 -0.29 1.37 1.51 1.74 1.83 4.53 4.94 5.22 5.26
0.25 of the way from Y to Γ: -0.77 -0.68 -0.61 -0.58 -0.56 -0.52 -0.46 -0.37 1.33 1.40 1.79 1.82 4.49 4.69 5.22 5.32
0.5 of the way from Y to Γ: -0.75 -0.73 -0.64 -0.62 -0.53 -0.50 -0.45 -0.37 1.35 1.46 1.76 1.83 4.59 4.82 5.22 5.28
0.75 of the way from Y to Γ: -0.82 -0.74 -0.62 -0.60 -0.52 -0.50 -0.40 -0.34 1.36 1.53 1.69 1.85 4.72 4.96 5.20 5.29
0.25 of the way from Γ to Z: -0.84 -0.76 -0.63 -0.59 -0.54 -0.43 -0.37 -0.32 1.32 1.59 1.62 1.85 4.65 4.95 5.16 5.23
0.5 of the way from Γ to Z: -0.81 -0.78 -0.63 -0.62 -0.51 -0.37 -0.37 -0.28 1.22 1.53 1.62 1.84 4.31 4.79 4.98 5.31
0.75 of the way from Γ to Z: -0.80 -0.78 -0.64 -0.60 -0.50 -0.37 -0.36 -0.19 1.10 1.41 1.63 1.86 3.98 4.51 5.03 5.30
0.25 of the way from R to Γ: -0.80 -0.76 -0.65 -0.59 -0.54 -0.42 -0.25 -0.06 1.10 1.25 1.62 1.86 4.06 4.67 4.94 5.18
0.5 of the way from R to Γ: -0.79 -0.76 -0.66 -0.55 -0.49 -0.42 -0.35 -0.22 1.23 1.39 1.67 1.80 4.33 4.90 4.97 5.23
0.75 of the way from R to Γ: -0.81 -0.76 -0.64 -0.55 -0.48 -0.47 -0.36 -0.34 1.41 1.43 1.72 1.81 4.65 4.98 5.12 5.18
0.25 of the way from Γ to T: -0.82 -0.76 -0.63 -0.59 -0.52 -0.43 -0.38 -0.34 1.36 1.48 1.67 1.83 4.60 4.98 5.11 5.24
0.5 of the way from Γ to T: -0.81 -0.67 -0.63 -0.61 -0.53 -0.43 -0.34 -0.27 1.27 1.41 1.59 1.79 4.32 4.89 4.92 5.24
0.75 of the way from Γ to T: -0.82 -0.66 -0.61 -0.58 -0.53 -0.34 -0.25 -0.15 1.18 1.36 1.45 1.76 4.09 4.70 4.93 5.01
0.25 of the way from U to Γ: -0.77 -0.69 -0.57 -0.53 -0.44 -0.41 -0.35 -0.27 1.32 1.42 1.54 1.74 3.99 4.68 4.87 5.19
0.5 of the way from U to Γ: -0.80 -0.74 -0.60 -0.53 -0.46 -0.44 -0.37 -0.33 1.34 1.47 1.62 1.77 4.31 4.88 4.95 5.25
0.75 of the way from U to Γ: -0.83 -0.77 -0.63 -0.54 -0.50 -0.48 -0.38 -0.32 1.36 1.53 1.66 1.83 4.66 4.93 5.17 5.23
0.25 of the way from Γ to V: -0.79 -0.75 -0.64 -0.59 -0.57 -0.45 -0.37 -0.34 1.36 1.50 1.74 1.84 4.80 4.84 5.23 5.28
0.5 of the way from Γ to V: -0.77 -0.73 -0.62 -0.62 -0.59 -0.45 -0.42 -0.34 1.35 1.44 1.78 1.84 4.61 4.88 5.18 5.35
0.75 of the way from Γ to V: -0.74 -0.72 -0.62 -0.60 -0.57 -0.52 -0.41 -0.34 1.29 1.50 1.70 1.86 4.51 4.95 5.18 5.36
The density of states per eV and atom, smeared by 0.1 eV, against the energy in eV from the valence top. An orbital's share counts only what lies in the atoms' spheres. Energies with no states are left out. Columns: total, Cl p, Pd s, Pd d, Tl s, Tl p.
-6.2: 0.05 0.01 0.00 0.01 0.00 0.00
-6.0: 0.51 0.13 0.01 0.09 0.01 0.00
-5.8: 0.54 0.13 0.01 0.10 0.01 0.00
-5.6: 0.79 0.19 0.01 0.19 0.01 0.00
-5.4: 1.06 0.25 0.01 0.26 0.03 0.00
-5.2: 0.76 0.17 0.01 0.15 0.05 0.00
-5.0: 0.96 0.22 0.01 0.17 0.06 0.00
-4.8: 0.88 0.20 0.01 0.15 0.06 0.00
-4.6: 0.90 0.22 0.01 0.16 0.04 0.00
-4.4: 0.82 0.22 0.00 0.13 0.02 0.00
-4.2: 0.94 0.26 0.00 0.14 0.02 0.00
-4.0: 0.98 0.27 0.00 0.15 0.03 0.00
-3.8: 1.14 0.33 0.00 0.16 0.02 0.00
-3.6: 1.02 0.29 0.00 0.15 0.02 0.00
-3.4: 0.80 0.23 0.00 0.12 0.03 0.00
-3.2: 0.79 0.24 0.00 0.12 0.02 0.00
-3.0: 0.90 0.27 0.00 0.15 0.02 0.00
-2.8: 1.15 0.34 0.00 0.21 0.03 0.00
-2.6: 0.94 0.28 0.00 0.17 0.02 0.00
-2.4: 1.03 0.31 0.00 0.20 0.02 0.00
-2.2: 1.18 0.34 0.00 0.28 0.03 0.00
-2.0: 0.97 0.27 0.00 0.22 0.05 0.00
-1.8: 0.65 0.14 0.00 0.23 0.04 0.00
-1.6: 0.75 0.14 0.00 0.32 0.04 0.00
-1.4: 1.03 0.15 0.00 0.54 0.02 0.00
-1.2: 1.56 0.22 0.00 0.86 0.02 0.00
-1.0: 1.40 0.21 0.00 0.76 0.01 0.00
-0.8: 1.61 0.23 0.01 0.91 0.01 0.00
-0.6: 1.74 0.25 0.01 0.97 0.02 0.00
-0.4: 1.48 0.22 0.01 0.81 0.03 0.00
-0.2: 0.61 0.10 0.01 0.31 0.03 0.00
0.0: 0.08 0.02 0.00 0.03 0.01 0.00
1.0: 0.10 0.02 0.00 0.05 0.00 0.00
1.2: 0.46 0.09 0.00 0.23 0.00 0.00
1.4: 0.59 0.13 0.00 0.29 0.00 0.00
1.6: 0.59 0.13 0.00 0.29 0.00 0.00
1.8: 0.64 0.14 0.00 0.31 0.00 0.00
2.0: 0.12 0.03 0.00 0.06 0.00 0.00
3.8: 0.07 0.00 0.00 0.00 0.00 0.02
4.0: 0.09 0.00 0.00 0.00 0.00 0.02
4.2: 0.18 0.01 0.00 0.00 0.00 0.05
4.4: 0.21 0.01 0.00 0.00 0.00 0.05
4.6: 0.27 0.01 0.00 0.01 0.00 0.07
4.8: 0.42 0.02 0.00 0.01 0.00 0.10
5.0: 0.51 0.03 0.00 0.01 0.00 0.13
5.2: 0.61 0.04 0.00 0.01 0.00 0.16
5.4: 0.60 0.04 0.00 0.01 0.00 0.16
5.6: 0.47 0.04 0.00 0.01 0.00 0.13
5.8: 0.25 0.02 0.00 0.00 0.00 0.07
6.0: 0.08 0.01 0.00 0.00 0.00 0.02
6.2: 0.05 0.00 0.00 0.00 0.00 0.00
6.4: 0.34 0.02 0.02 0.01 0.00 0.01
6.6: 0.64 0.04 0.04 0.02 0.00 0.02
6.8: 0.75 0.06 0.05 0.02 0.00 0.02
7.0: 0.55 0.04 0.05 0.01 0.00 0.02
7.2: 0.40 0.03 0.03 0.01 0.00 0.02
7.4: 0.52 0.04 0.04 0.01 0.00 0.02
7.6: 0.35 0.02 0.02 0.01 0.00 0.01
7.8: 0.39 0.03 0.02 0.01 0.00 0.01
8.0: 0.60 0.04 0.03 0.01 0.00 0.02
8.2: 0.40 0.03 0.02 0.01 0.00 0.01
8.4: 0.20 0.01 0.01 0.00 0.00 0.00
8.6: 0.28 0.01 0.00 0.01 0.00 0.01

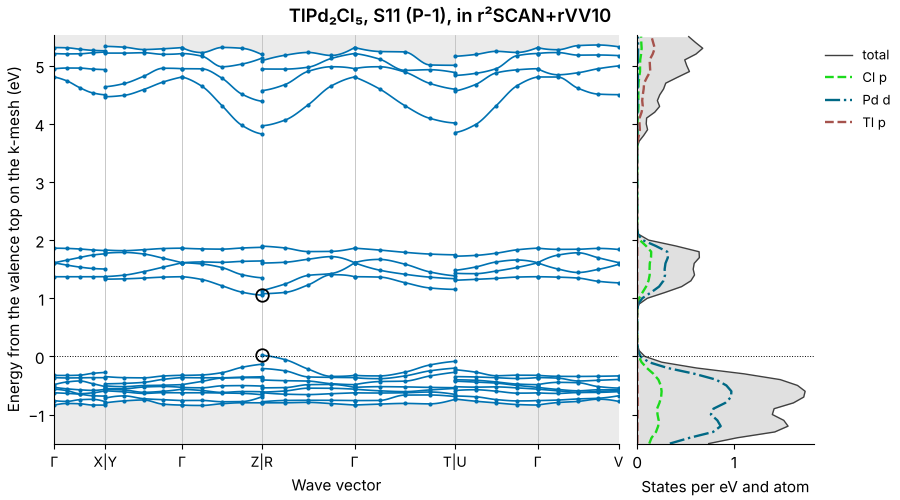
Bands and density of states of S11, in its cell of 16 atoms. The gap is 1.03 eV and indirect. The valence top lies at R with most weight on Pd d, and the conduction bottom at Z with most on Pd d. Dots are calculated levels and lines join them in order of energy; only 16 bands round the valence top were kept, and any others lie in the grey areas. Rings mark the band edges.

S12, an ordered state, has 16 atoms in the cell that was calculated.
Relaxed:
P21/m; a 4.746, b 10.345, c 8.066, α 90.0, β 97.8, γ 90.0
Tl 2e 0.746 0.250 0.045
Pd 4f 0.713 0.914 0.388
Cl 4f 0.212 0.421 0.885
Cl 4f 0.383 0.080 0.335
Cl 2e 0.036 0.750 0.446
Tl has 8 Cl at 3.22–3.56 Å; Pd has 4 Cl at 2.27–2.34 Å.
By those neighbours, the Tl polyhedra share edges with one another and form sheets; the Pd polyhedra share corners and edges with one another and form chains. All the bonds between cations and anions together form a three-dimensional network.
Volume 24.52 Å³/atom. Energy +13.9 meV/atom above DFT's lowest, where the learned potential had +4.5 above its own lowest of these.
On the final k-mesh, 5×3×3, the largest force is 0.014 eV/Å.
The gap is 1.40 eV, and direct to within 0.005 eV.
The valence top lies at Y_2, and is 81% Pd d and 16% Cl p. Its inverse masses along x, y and z are 0.24, 0.68 and 0.21 per electron mass.
The conduction bottom lies at Y_2, and is 71% Pd d, 24% Cl p and 4% Cl s. Its inverse masses along x, y and z are 0.29, 0.09 and 1.22 per electron mass.
The relaxation and the bands in r²SCAN+rVV10 took 1368 s on 16 CPU cores (AMD EPYC).
In our DFT code, on that code's own k-mesh, r²SCAN without rVV10 gives a gap of 1.44 eV and the hybrid with 18.1% exact exchange 3.05 eV. That share is 1/ε∞, with ε∞ = 5.52 from r²SCAN's linear response for S3, since this one's own ε∞ wasn't calculated. Adding the shift gives 3.01 eV.

S16, an ordered state, has 16 atoms in the cell that was calculated.
Its relaxation, from the learned potential's structure, with the volume in Å³/atom, the pressure in GPa, the largest force in eV/Å and the energy in meV/atom above the last step's:
24.502 +0.85 0.190 +1.20
24.994 +0.49 0.186 +1.53
24.541 +0.11 0.011 0.00
Relaxed:
P-1; a 5.467, b 7.357, c 10.281, α 102.2, β 91.1, γ 103.1
Tl 2i 0.230 0.246 0.003
Pd 2i 0.478 0.416 0.670
Pd 2i 0.526 0.086 0.333
Cl 2i 0.241 0.553 0.830
Cl 2i 0.331 0.890 0.136
Cl 2i 0.741 0.713 0.673
Cl 2i 0.786 0.881 0.340
Cl 2i 0.257 0.713 0.475
Tl has 8 Cl at 3.07–3.55 Å; Pd has 4 Cl at 2.30–2.32 Å.
By those neighbours, the Tl polyhedra share edges with one another and form sheets; the Pd polyhedra share corners with one another and form chains. All the bonds between cations and anions together form a three-dimensional network.

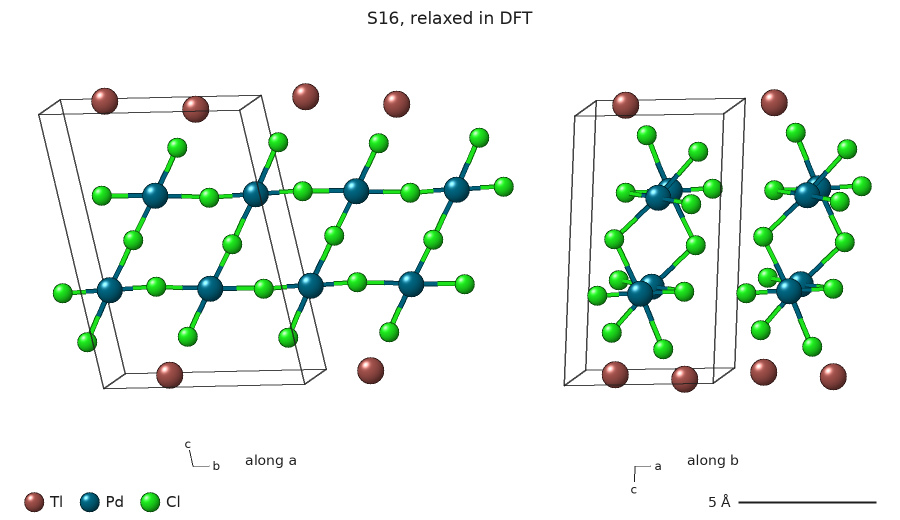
S16, relaxed in DFT, seen along a (left) and along b (right), with its conventional cell outlined. The bonds of Tl are left out.

Volume 24.54 Å³/atom. Energy +12.3 meV/atom above DFT's lowest, where the learned potential had +5.1 above its own lowest of these.
On the final k-mesh, 5×4×3, the largest force is 0.012 eV/Å.
The gap is 1.10 eV, and the smallest direct one 1.36 eV.
The valence top lies at V_2, and is 63% Pd d, 28% Cl p and 8% Tl s. Its inverse masses along x, y and z are 0.35, 0.86 and 0.72 per electron mass.
The conduction bottom lies at 0.25 of the way from U_2 to Γ, and is 70% Pd d, 24% Cl p and 4% Cl s. Its inverse masses along x, y and z are 0.76, 1.68 and 0.35 per electron mass.
The relaxation and the bands in r²SCAN+rVV10 took 2904 s on 16 CPU cores (Intel(R) Xeon(R) Processor).
In our DFT code, on that code's own k-mesh, r²SCAN without rVV10 gives a gap of 1.17 eV and the hybrid with 18.1% exact exchange 2.66 eV. That share is 1/ε∞, with ε∞ = 5.52 from r²SCAN's linear response for S3, since this one's own ε∞ wasn't calculated. Adding the shift gives 2.60 eV.
The bands nearest the valence top, in eV from it:
Γ: -0.80 -0.60 -0.52 -0.48 -0.40 -0.38 -0.28 -0.16 1.44 1.49 1.61 2.06 3.65 4.25 5.37 5.64
X: -0.76 -0.64 -0.55 -0.46 -0.35 -0.26 -0.18 -0.15 1.44 1.73 1.87 2.21 4.44 5.06 5.36 5.37
Y: -0.74 -0.58 -0.54 -0.47 -0.45 -0.33 -0.20 -0.15 1.41 1.62 1.67 1.94 3.62 4.10 5.16 5.53
Z: -0.78 -0.75 -0.68 -0.63 -0.53 -0.44 -0.39 -0.35 1.54 1.62 1.72 1.78 4.11 4.34 5.05 5.22
R_2: -0.78 -0.72 -0.68 -0.55 -0.49 -0.43 -0.34 -0.32 1.19 1.32 1.72 1.85 3.52 4.77 5.60 5.72
T_2: -0.84 -0.77 -0.68 -0.54 -0.51 -0.48 -0.32 -0.30 1.49 1.53 1.80 1.82 4.13 4.31 5.13 5.20
U_2: -0.75 -0.70 -0.64 -0.63 -0.56 -0.39 -0.37 -0.27 1.20 1.34 1.54 1.83 3.47 4.79 5.57 5.58
V_2: -0.77 -0.64 -0.61 -0.47 -0.43 -0.42 -0.10 0.04 1.55 1.68 1.91 1.98 4.43 5.02 5.32 5.41
0.25 of the way from Γ to X: -0.79 -0.60 -0.52 -0.48 -0.40 -0.35 -0.29 -0.17 1.41 1.57 1.62 2.08 3.74 4.36 5.37 5.52
0.5 of the way from Γ to X: -0.78 -0.62 -0.50 -0.43 -0.41 -0.33 -0.27 -0.17 1.43 1.64 1.69 2.13 3.97 4.65 5.35 5.49
0.75 of the way from Γ to X: -0.76 -0.64 -0.52 -0.46 -0.34 -0.30 -0.21 -0.16 1.45 1.69 1.81 2.19 4.26 4.96 5.34 5.53
0.25 of the way from Y to Γ: -0.75 -0.57 -0.54 -0.49 -0.43 -0.34 -0.21 -0.16 1.41 1.60 1.66 1.97 3.63 4.12 5.20 5.51
0.5 of the way from Y to Γ: -0.76 -0.56 -0.53 -0.51 -0.41 -0.36 -0.23 -0.17 1.42 1.55 1.64 2.01 3.64 4.17 5.30 5.50
0.75 of the way from Y to Γ: -0.78 -0.59 -0.53 -0.49 -0.40 -0.38 -0.27 -0.16 1.43 1.51 1.62 2.05 3.65 4.22 5.36 5.57
0.25 of the way from Γ to Z: -0.79 -0.63 -0.53 -0.48 -0.41 -0.39 -0.29 -0.19 1.45 1.52 1.63 2.01 3.69 4.27 5.33 5.66
0.5 of the way from Γ to Z: -0.77 -0.66 -0.58 -0.52 -0.47 -0.37 -0.32 -0.28 1.48 1.58 1.68 1.88 3.80 4.34 5.26 5.53
0.75 of the way from Γ to Z: -0.80 -0.68 -0.64 -0.55 -0.52 -0.40 -0.37 -0.35 1.52 1.63 1.74 1.76 3.98 4.38 5.19 5.24
0.25 of the way from R_2 to Γ: -0.80 -0.69 -0.63 -0.56 -0.52 -0.48 -0.27 -0.23 1.16 1.37 1.74 1.87 3.56 4.75 5.36 5.58
0.5 of the way from R_2 to Γ: -0.78 -0.63 -0.61 -0.51 -0.48 -0.44 -0.21 -0.19 1.21 1.45 1.70 1.94 3.64 4.65 5.06 5.45
0.75 of the way from R_2 to Γ: -0.78 -0.61 -0.55 -0.48 -0.42 -0.39 -0.26 -0.17 1.34 1.51 1.63 2.03 3.66 4.38 5.17 5.49
0.25 of the way from Γ to T_2: -0.80 -0.63 -0.53 -0.50 -0.41 -0.39 -0.25 -0.19 1.46 1.50 1.61 2.04 3.69 4.27 5.28 5.60
0.5 of the way from Γ to T_2: -0.77 -0.67 -0.59 -0.53 -0.44 -0.37 -0.29 -0.23 1.50 1.52 1.64 1.97 3.80 4.33 5.18 5.53
0.75 of the way from Γ to T_2: -0.77 -0.72 -0.62 -0.54 -0.49 -0.42 -0.34 -0.27 1.49 1.53 1.72 1.89 3.98 4.36 5.16 5.30
0.25 of the way from U_2 to Γ: -0.76 -0.71 -0.62 -0.59 -0.52 -0.39 -0.31 -0.29 1.15 1.48 1.61 1.80 3.53 4.76 5.40 5.55
0.5 of the way from U_2 to Γ: -0.77 -0.65 -0.62 -0.52 -0.42 -0.39 -0.32 -0.23 1.21 1.52 1.71 1.84 3.63 4.61 5.21 5.50
0.75 of the way from U_2 to Γ: -0.78 -0.62 -0.55 -0.47 -0.40 -0.38 -0.31 -0.18 1.32 1.54 1.64 2.01 3.66 4.36 5.26 5.54
0.25 of the way from Γ to V_2: -0.78 -0.60 -0.53 -0.49 -0.41 -0.36 -0.25 -0.17 1.40 1.59 1.63 2.07 3.73 4.32 5.44 5.53
0.5 of the way from Γ to V_2: -0.76 -0.60 -0.57 -0.48 -0.43 -0.38 -0.20 -0.10 1.45 1.64 1.70 2.08 3.95 4.57 5.45 5.54
0.75 of the way from Γ to V_2: -0.75 -0.64 -0.59 -0.47 -0.44 -0.41 -0.13 0.00 1.51 1.68 1.82 2.04 4.25 4.87 5.39 5.54
The density of states per eV and atom, smeared by 0.1 eV, against the energy in eV from the valence top. An orbital's share counts only what lies in the atoms' spheres. Energies with no states are left out. Columns: total, Cl p, Pd d, Tl s, Tl p.
-6.2: 0.02 0.00 0.00 0.00 0.00
-6.0: 0.23 0.06 0.04 0.00 0.00
-5.8: 0.52 0.13 0.11 0.01 0.00
-5.6: 0.82 0.19 0.16 0.05 0.00
-5.4: 1.00 0.23 0.22 0.05 0.00
-5.2: 0.96 0.23 0.20 0.04 0.00
-5.0: 0.88 0.20 0.16 0.06 0.00
-4.8: 0.90 0.21 0.15 0.06 0.00
-4.6: 0.80 0.19 0.15 0.03 0.00
-4.4: 0.88 0.22 0.16 0.03 0.00
-4.2: 0.82 0.22 0.13 0.02 0.00
-4.0: 1.02 0.29 0.14 0.02 0.00
-3.8: 0.93 0.27 0.12 0.02 0.00
-3.6: 0.88 0.25 0.12 0.03 0.00
-3.4: 0.68 0.19 0.11 0.02 0.00
-3.2: 0.86 0.24 0.15 0.02 0.00
-3.0: 0.89 0.26 0.16 0.01 0.00
-2.8: 1.04 0.30 0.20 0.01 0.00
-2.6: 1.11 0.33 0.20 0.01 0.00
-2.4: 1.02 0.31 0.18 0.02 0.00
-2.2: 0.97 0.29 0.19 0.03 0.00
-2.0: 1.04 0.32 0.20 0.04 0.00
-1.8: 1.08 0.32 0.26 0.03 0.00
-1.6: 0.87 0.17 0.37 0.04 0.00
-1.4: 0.92 0.13 0.51 0.02 0.00
-1.2: 1.36 0.20 0.73 0.03 0.00
-1.0: 1.70 0.25 0.90 0.04 0.00
-0.8: 1.60 0.21 0.90 0.02 0.00
-0.6: 1.65 0.21 0.95 0.02 0.00
-0.4: 1.57 0.23 0.86 0.03 0.00
-0.2: 0.82 0.14 0.42 0.03 0.00
0.0: 0.15 0.03 0.07 0.01 0.00
0.2: 0.01 0.00 0.00 0.00 0.00
1.0: 0.01 0.00 0.01 0.00 0.00
1.2: 0.16 0.03 0.08 0.00 0.00
1.4: 0.49 0.10 0.25 0.00 0.00
1.6: 0.78 0.16 0.39 0.00 0.00
1.8: 0.65 0.15 0.32 0.00 0.00
2.0: 0.33 0.08 0.15 0.00 0.00
2.2: 0.07 0.02 0.03 0.00 0.00
3.4: 0.02 0.00 0.00 0.00 0.01
3.6: 0.15 0.01 0.00 0.00 0.04
3.8: 0.20 0.01 0.00 0.00 0.05
4.0: 0.11 0.01 0.00 0.00 0.03
4.2: 0.16 0.01 0.00 0.00 0.04
4.4: 0.17 0.01 0.00 0.00 0.04
4.6: 0.17 0.01 0.00 0.00 0.04
4.8: 0.17 0.01 0.00 0.00 0.04
5.0: 0.23 0.01 0.00 0.00 0.05
5.2: 0.28 0.02 0.00 0.00 0.07
5.4: 0.49 0.03 0.01 0.00 0.13
5.6: 0.60 0.04 0.01 0.00 0.16
5.8: 0.51 0.03 0.01 0.00 0.14
6.0: 0.28 0.02 0.00 0.00 0.07
6.2: 0.24 0.01 0.01 0.00 0.02
6.4: 0.40 0.02 0.01 0.00 0.03
6.6: 0.53 0.04 0.01 0.00 0.03
6.8: 0.56 0.04 0.01 0.00 0.05
7.0: 0.52 0.04 0.01 0.00 0.04
7.2: 0.56 0.05 0.02 0.00 0.03
7.4: 0.51 0.05 0.02 0.00 0.02
7.6: 0.57 0.06 0.02 0.00 0.02
7.8: 0.48 0.05 0.01 0.00 0.02
8.0: 0.39 0.04 0.01 0.00 0.02
8.2: 0.31 0.02 0.01 0.00 0.01
8.4: 0.13 0.01 0.00 0.00 0.01
8.6: 0.04 0.00 0.00 0.00 0.00
8.8: 0.21 0.01 0.00 0.00 0.00
9.0: 0.34 0.01 0.01 0.00 0.00

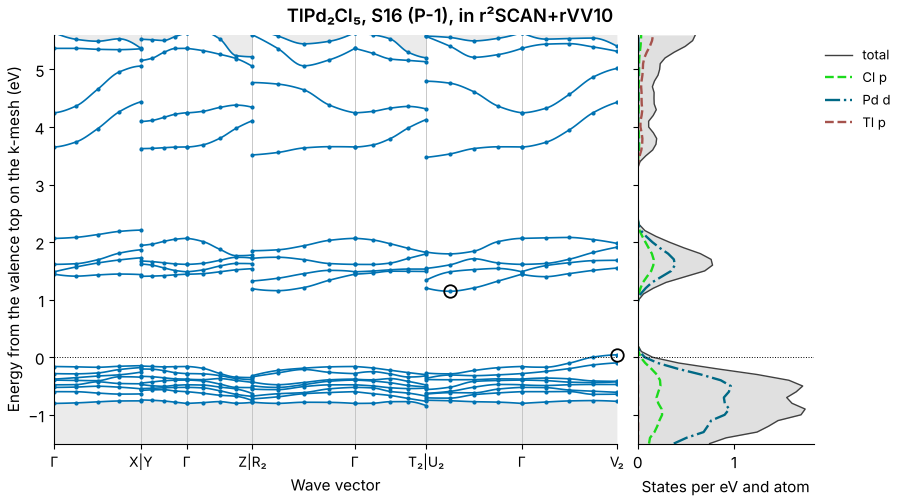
Bands and density of states of S16, in its cell of 16 atoms. The gap is 1.10 eV and indirect. The valence top lies at V₂ with most weight on Pd d, and the conduction bottom between U₂ and Γ with most on Pd d. Dots are calculated levels and lines join them in order of energy; only 16 bands round the valence top were kept, and any others lie in the grey areas. Rings mark the band edges.

S17, an ordered state, has 16 atoms in the cell that was calculated.
Its relaxation, from the learned potential's structure, with the volume in Å³/atom, the pressure in GPa, the largest force in eV/Å and the energy in meV/atom above the last step's:
24.831 +0.78 0.221 +3.64
24.337 +1.01 0.227 +3.63
23.968 +0.82 0.071 +1.91
24.636 -0.30 0.109 +0.91
24.619 -0.11 0.039 +0.33
24.550 +0.05 0.025 +0.04
24.557 +0.03 0.019 +0.02
24.602 -0.01 0.011 0.00
Relaxed:
P21; a 5.493, b 8.139, c 8.934, α 90.0, β 99.7, γ 90.0
Tl 2a 0.214 0.304 0.880
Pd 2a 0.864 0.728 0.671
Pd 2a 0.353 0.985 0.671
Cl 2a 0.995 0.914 0.503
Cl 2a 0.246 0.046 0.155
Cl 2a 0.690 0.057 0.847
Cl 2a 0.519 0.668 0.496
Cl 2a 0.776 0.297 0.164
Tl has 9 Cl at 3.17–3.78 Å; Pd has 4 Cl at 2.29–2.34 Å.
By those neighbours, the Tl polyhedra share edges and faces with one another and form sheets; the Pd polyhedra share corners and edges with one another and form chains. All the bonds between cations and anions together form a three-dimensional network.

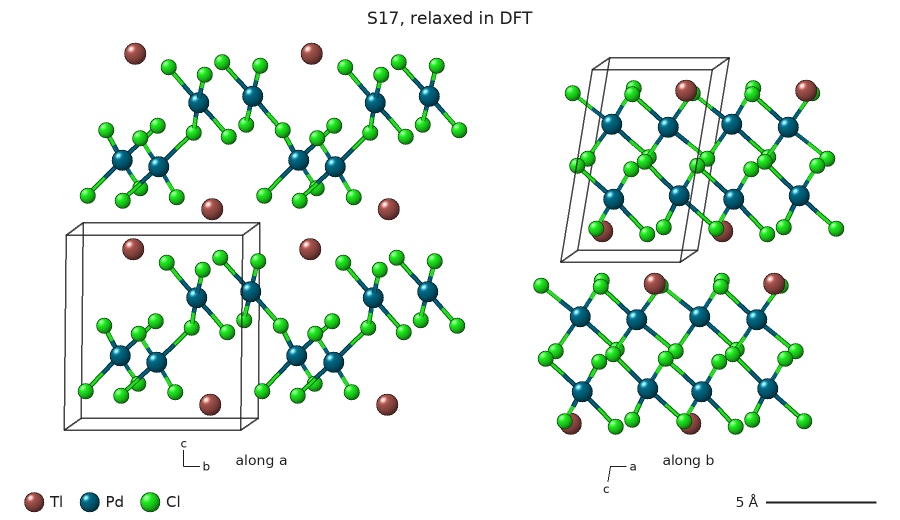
S17, relaxed in DFT, seen along a (left) and along b (right), with its conventional cell outlined. The bonds of Tl are left out.

Volume 24.60 Å³/atom. Energy +11.5 meV/atom above DFT's lowest, where the learned potential had +5.2 above its own lowest of these.
On the final k-mesh, 4×3×3, the largest force is 0.011 eV/Å.
The gap is 1.39 eV, and the smallest direct one 1.43 eV.
The valence top lies at 0.25 of the way from Γ to A, and is 75% Pd d, 17% Cl p and 5% Tl s. Its inverse masses along x, y and z are 0.15, 0.55 and 0.37 per electron mass.
The conduction bottom lies at B, and is 71% Pd d and 25% Cl p. Its inverse masses along x, y and z are 0.18, 0.23 and 0.02 per electron mass.
The relaxation and the bands in r²SCAN+rVV10 took 2142 s on 16 CPU cores (Intel(R) Xeon(R) Processor @ 2.80GHz).
In our DFT code, on that code's own k-mesh, r²SCAN without rVV10 gives a gap of 1.42 eV and the hybrid with 18.1% exact exchange 2.96 eV. That share is 1/ε∞, with ε∞ = 5.52 from r²SCAN's linear response for S3, since this one's own ε∞ wasn't calculated. Adding the shift gives 2.94 eV.
The bands nearest the valence top, in eV from it:
Γ: -0.67 -0.64 -0.48 -0.46 -0.34 -0.25 -0.09 -0.01 1.48 1.56 1.65 1.94 4.69 4.76 4.93 5.12
Z: -0.54 -0.54 -0.47 -0.47 -0.23 -0.23 -0.18 -0.18 1.59 1.59 1.79 1.79 4.35 4.35 5.14 5.14
D: -0.63 -0.63 -0.48 -0.48 -0.26 -0.26 -0.18 -0.18 1.55 1.55 1.72 1.72 4.35 4.35 4.93 4.93
B: -0.75 -0.56 -0.51 -0.42 -0.38 -0.24 -0.20 -0.03 1.41 1.62 1.73 1.87 4.35 4.83 4.92 5.27
A: -0.58 -0.54 -0.53 -0.48 -0.43 -0.32 -0.18 -0.10 1.55 1.55 1.81 1.90 4.59 4.62 5.30 5.38
E: -0.61 -0.61 -0.45 -0.45 -0.24 -0.24 -0.09 -0.09 1.52 1.52 1.83 1.83 4.89 4.89 5.05 5.05
C_2: -0.63 -0.63 -0.44 -0.44 -0.27 -0.27 -0.07 -0.07 1.59 1.59 1.82 1.82 4.88 4.88 5.13 5.13
Y_2: -0.64 -0.55 -0.47 -0.41 -0.33 -0.30 -0.13 -0.07 1.48 1.64 1.76 1.85 4.52 4.83 5.12 5.29
0.25 of the way from Γ to Z: -0.68 -0.61 -0.47 -0.45 -0.34 -0.25 -0.10 -0.03 1.49 1.57 1.66 1.93 4.63 4.71 4.95 5.13
0.5 of the way from Γ to Z: -0.71 -0.55 -0.46 -0.44 -0.31 -0.23 -0.14 -0.08 1.51 1.59 1.69 1.90 4.50 4.56 5.00 5.16
0.75 of the way from Γ to Z: -0.64 -0.52 -0.46 -0.44 -0.27 -0.22 -0.17 -0.14 1.55 1.60 1.74 1.85 4.39 4.41 5.07 5.17
0.25 of the way from Z to D: -0.55 -0.55 -0.47 -0.47 -0.23 -0.23 -0.18 -0.18 1.58 1.58 1.78 1.78 4.34 4.34 5.11 5.11
0.5 of the way from Z to D: -0.57 -0.57 -0.47 -0.47 -0.24 -0.24 -0.18 -0.18 1.57 1.57 1.75 1.75 4.34 4.34 5.04 5.04
0.75 of the way from Z to D: -0.61 -0.61 -0.48 -0.48 -0.26 -0.26 -0.18 -0.18 1.56 1.56 1.73 1.73 4.34 4.34 4.97 4.97
0.25 of the way from D to B: -0.70 -0.57 -0.50 -0.48 -0.30 -0.23 -0.22 -0.12 1.49 1.62 1.67 1.77 4.34 4.46 4.79 5.08
0.5 of the way from D to B: -0.70 -0.54 -0.52 -0.48 -0.35 -0.22 -0.20 -0.07 1.44 1.64 1.68 1.82 4.39 4.65 4.71 5.19
0.75 of the way from D to B: -0.72 -0.56 -0.51 -0.42 -0.40 -0.21 -0.20 -0.04 1.41 1.63 1.72 1.86 4.38 4.77 4.84 5.26
0.25 of the way from B to Γ: -0.74 -0.57 -0.51 -0.43 -0.37 -0.24 -0.18 -0.03 1.41 1.61 1.75 1.86 4.40 4.82 4.92 5.23
0.5 of the way from B to Γ: -0.73 -0.58 -0.50 -0.45 -0.37 -0.23 -0.14 -0.02 1.42 1.59 1.75 1.87 4.52 4.81 4.90 5.17
0.75 of the way from B to Γ: -0.70 -0.61 -0.49 -0.45 -0.35 -0.24 -0.10 -0.01 1.45 1.57 1.69 1.92 4.64 4.79 4.89 5.13
0.25 of the way from Γ to A: -0.67 -0.65 -0.47 -0.43 -0.35 -0.27 -0.15 0.01 1.50 1.55 1.69 1.94 4.66 4.76 4.83 5.18
0.5 of the way from Γ to A: -0.65 -0.59 -0.45 -0.44 -0.38 -0.28 -0.23 0.01 1.53 1.55 1.75 1.93 4.57 4.58 4.97 5.30
0.75 of the way from Γ to A: -0.58 -0.58 -0.49 -0.48 -0.41 -0.29 -0.23 -0.04 1.53 1.58 1.80 1.91 4.55 4.58 5.17 5.38
0.25 of the way from A to E: -0.67 -0.53 -0.52 -0.47 -0.36 -0.29 -0.17 -0.10 1.54 1.55 1.81 1.89 4.62 4.65 5.28 5.33
0.5 of the way from A to E: -0.71 -0.54 -0.49 -0.46 -0.27 -0.25 -0.14 -0.12 1.52 1.55 1.82 1.87 4.70 4.74 5.21 5.22
0.75 of the way from A to E: -0.67 -0.56 -0.46 -0.46 -0.24 -0.24 -0.10 -0.10 1.50 1.54 1.82 1.85 4.80 4.85 5.08 5.14
0.25 of the way from E to Z: -0.61 -0.61 -0.44 -0.44 -0.24 -0.24 -0.11 -0.11 1.53 1.53 1.82 1.82 4.82 4.82 5.05 5.05
0.5 of the way from E to Z: -0.63 -0.63 -0.43 -0.43 -0.23 -0.23 -0.17 -0.17 1.55 1.55 1.80 1.80 4.64 4.64 5.05 5.05
0.75 of the way from E to Z: -0.59 -0.59 -0.44 -0.44 -0.22 -0.22 -0.19 -0.19 1.57 1.57 1.79 1.79 4.44 4.44 5.10 5.10
0.25 of the way from Z to C_2: -0.59 -0.59 -0.46 -0.46 -0.23 -0.23 -0.17 -0.17 1.59 1.59 1.79 1.79 4.45 4.45 5.13 5.13
0.5 of the way from Z to C_2: -0.64 -0.64 -0.46 -0.46 -0.22 -0.22 -0.15 -0.15 1.59 1.59 1.80 1.80 4.66 4.66 5.13 5.13
0.75 of the way from Z to C_2: -0.64 -0.64 -0.46 -0.46 -0.25 -0.25 -0.10 -0.10 1.59 1.59 1.81 1.81 4.82 4.82 5.16 5.16
0.25 of the way from C_2 to Y_2: -0.64 -0.62 -0.46 -0.43 -0.29 -0.23 -0.12 -0.06 1.55 1.62 1.80 1.83 4.77 4.92 5.10 5.21
0.5 of the way from C_2 to Y_2: -0.64 -0.60 -0.48 -0.43 -0.30 -0.21 -0.17 -0.06 1.51 1.65 1.78 1.84 4.65 4.89 5.10 5.26
0.75 of the way from C_2 to Y_2: -0.64 -0.56 -0.49 -0.42 -0.32 -0.27 -0.14 -0.07 1.49 1.65 1.76 1.84 4.55 4.85 5.12 5.28
0.25 of the way from Y_2 to Γ: -0.63 -0.53 -0.47 -0.40 -0.34 -0.32 -0.16 -0.04 1.47 1.66 1.74 1.87 4.53 4.70 5.05 5.33
0.5 of the way from Y_2 to Γ: -0.64 -0.54 -0.46 -0.43 -0.38 -0.27 -0.20 0.00 1.46 1.66 1.69 1.91 4.57 4.64 4.95 5.18
0.75 of the way from Y_2 to Γ: -0.67 -0.61 -0.47 -0.44 -0.38 -0.24 -0.14 0.01 1.47 1.61 1.65 1.93 4.66 4.75 4.87 5.13
The density of states per eV and atom, smeared by 0.1 eV, against the energy in eV from the valence top. An orbital's share counts only what lies in the atoms' spheres. Energies with no states are left out. Columns: total, Cl p, Pd d, Tl s, Tl p.
-6.0: 0.01 0.00 0.00 0.00 0.00
-5.8: 0.40 0.10 0.08 0.01 0.00
-5.6: 0.83 0.20 0.17 0.01 0.00
-5.4: 0.80 0.19 0.15 0.03 0.00
-5.2: 1.35 0.32 0.30 0.04 0.00
-5.0: 1.01 0.24 0.24 0.03 0.00
-4.8: 0.60 0.14 0.14 0.03 0.00
-4.6: 0.56 0.12 0.09 0.06 0.00
-4.4: 0.56 0.12 0.08 0.07 0.00
-4.2: 0.98 0.25 0.13 0.06 0.00
-4.0: 1.26 0.34 0.18 0.05 0.00
-3.8: 1.03 0.27 0.16 0.04 0.00
-3.6: 0.80 0.22 0.14 0.02 0.00
-3.4: 0.97 0.25 0.20 0.02 0.00
-3.2: 0.81 0.21 0.17 0.02 0.00
-3.0: 0.87 0.24 0.17 0.02 0.00
-2.8: 1.06 0.31 0.20 0.02 0.00
-2.6: 1.22 0.36 0.23 0.02 0.00
-2.4: 1.33 0.40 0.25 0.02 0.00
-2.2: 1.09 0.33 0.21 0.02 0.00
-2.0: 0.92 0.27 0.19 0.03 0.00
-1.8: 0.92 0.25 0.24 0.04 0.00
-1.6: 0.60 0.15 0.18 0.03 0.00
-1.4: 0.53 0.08 0.27 0.00 0.00
-1.2: 1.55 0.23 0.83 0.01 0.01
-1.0: 1.64 0.24 0.89 0.01 0.01
-0.8: 1.47 0.21 0.80 0.02 0.00
-0.6: 1.39 0.22 0.73 0.04 0.00
-0.4: 1.47 0.24 0.77 0.04 0.00
-0.2: 1.45 0.23 0.76 0.04 0.00
0.0: 0.52 0.08 0.28 0.01 0.00
0.2: 0.02 0.00 0.01 0.00 0.00
1.2: 0.01 0.00 0.01 0.00 0.00
1.4: 0.39 0.08 0.19 0.00 0.00
1.6: 0.95 0.20 0.47 0.00 0.00
1.8: 0.94 0.21 0.45 0.00 0.00
2.0: 0.21 0.05 0.10 0.00 0.00
4.2: 0.03 0.00 0.00 0.00 0.01
4.4: 0.28 0.01 0.01 0.00 0.06
4.6: 0.48 0.02 0.01 0.00 0.11
4.8: 0.56 0.03 0.01 0.00 0.14
5.0: 0.49 0.03 0.01 0.00 0.13
5.2: 0.68 0.05 0.01 0.00 0.18
5.4: 0.49 0.03 0.01 0.00 0.14
5.6: 0.41 0.03 0.01 0.00 0.11
5.8: 0.27 0.02 0.00 0.00 0.07
6.0: 0.12 0.01 0.00 0.00 0.02
6.2: 0.12 0.01 0.01 0.00 0.01
6.4: 0.23 0.02 0.01 0.00 0.01
6.6: 0.30 0.03 0.01 0.00 0.01
6.8: 0.21 0.02 0.01 0.00 0.00
7.0: 0.39 0.03 0.01 0.00 0.01
7.2: 0.32 0.03 0.01 0.00 0.01
7.4: 0.23 0.02 0.01 0.00 0.01
7.6: 0.27 0.02 0.01 0.00 0.01
7.8: 0.49 0.04 0.01 0.00 0.01
8.0: 0.53 0.04 0.01 0.00 0.02
8.2: 0.56 0.04 0.01 0.00 0.02
8.4: 0.29 0.02 0.01 0.00 0.01
8.6: 0.46 0.03 0.01 0.00 0.01
8.8: 0.47 0.03 0.01 0.00 0.01
9.0: 0.50 0.03 0.01 0.00 0.01

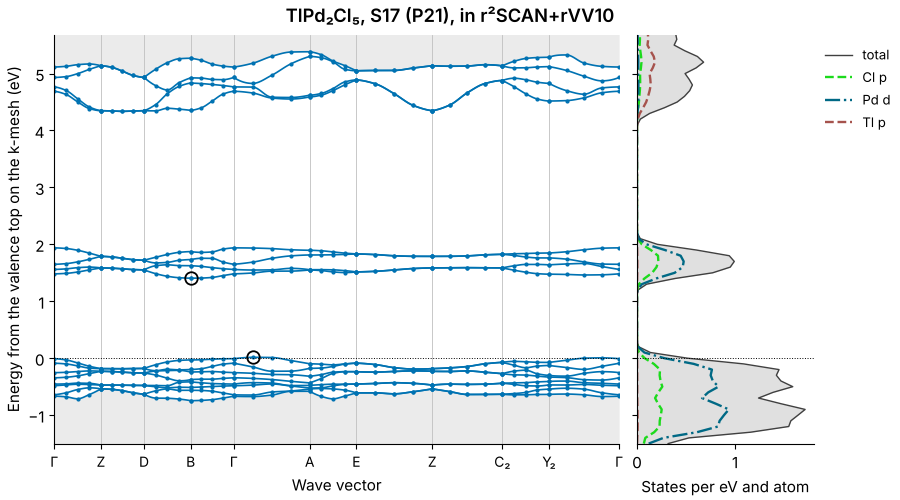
Bands and density of states of S17, in its cell of 16 atoms. The gap is 1.39 eV and indirect. The valence top lies between Γ and A with most weight on Pd d, and the conduction bottom at B with most on Pd d. Dots are calculated levels and lines join them in order of energy; only 16 bands round the valence top were kept, and any others lie in the grey areas. Rings mark the band edges.

S3, an ordered state of polymorph S1, has 16 atoms in the cell that was calculated.
Its relaxation, from the learned potential's structure, with the volume in Å³/atom, the pressure in GPa, the largest force in eV/Å and the energy in meV/atom above the last step's:
23.895 +0.91 0.217 +4.30
24.376 +0.42 0.216 +4.52
24.026 +0.11 0.016 +2.74
24.014 +0.11 0.023 +2.54
24.020 +0.02 0.053 +2.07
23.977 -0.01 0.099 +1.64
23.954 -0.01 0.090 +1.08
23.891 -0.04 0.097 +0.47
23.824 +0.09 0.116 +1.04
23.875 +0.11 0.083 +0.21
23.726 +0.15 0.083 +0.09
23.809 +0.09 0.017 0.00
Relaxed:
P-1; a 6.445, b 6.799, c 9.267, α 108.0, β 95.4, γ 95.7
Tl 2i 0.800 0.875 0.130
Pd 2i 0.445 0.647 0.670
Pd 2i 0.093 0.582 0.309
Cl 2i 0.889 0.341 0.101
Cl 2i 0.805 0.649 0.438
Cl 2i 0.388 0.526 0.184
Cl 2i 0.705 0.173 0.479
Cl 2i 0.332 0.051 0.197
Tl has 10 Cl at 3.19–3.67 Å; Pd has 4 Cl at 2.29–2.34 Å.
By those neighbours, the Tl polyhedra share corners, edges and faces with one another and form sheets; the Pd polyhedra share corners with one another and form chains. All the bonds between cations and anions together form a three-dimensional network.

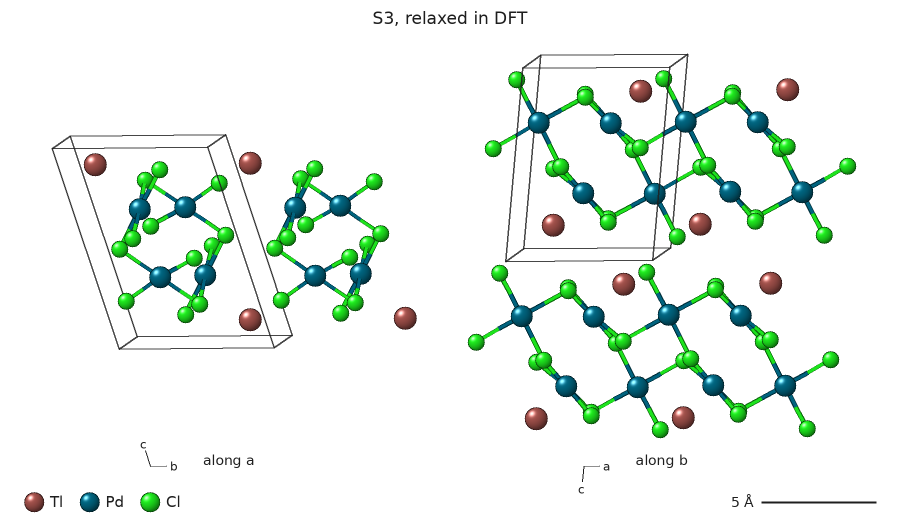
S3, relaxed in DFT, seen along a (left) and along b (right), with its conventional cell outlined. The bonds of Tl are left out.

Volume 23.81 Å³/atom. Energy 0.0 meV/atom above DFT's lowest, where the learned potential had +0.8 above its own lowest of these.
On the final k-mesh, 4×4×3, the largest force is 0.019 eV/Å.
The gap is 1.08 eV, and direct to within 0.005 eV.
The valence top lies at R_2, and is 74% Pd d, 18% Cl p and 5% Tl s. Its inverse masses along x, y and z are 0.38, 0.13 and 0.42 per electron mass.
The conduction bottom lies at R_2, and is 74% Pd d, 21% Cl p and 4% Cl s. Its inverse masses along x, y and z are 0.54, 0.93 and -0.29 per electron mass.
The relaxation and the bands in r²SCAN+rVV10 took 7765 s on 16 CPU cores (Intel(R) Xeon(R) Processor).
In our DFT code, on that code's own k-mesh, r²SCAN without rVV10 gives a gap of 1.13 eV and the hybrid with 18.1% exact exchange 2.68 eV. That share is 1/ε∞, with ε∞ = 5.52 from r²SCAN's linear response for this state. Adding the shift gives 2.63 eV.
The bands nearest the valence top, in eV from it:
Γ: -0.86 -0.76 -0.70 -0.59 -0.58 -0.47 -0.42 -0.20 1.57 1.64 1.73 1.81 4.86 4.87 5.12 5.38
X: -0.78 -0.70 -0.68 -0.65 -0.54 -0.44 -0.40 -0.14 1.47 1.51 1.67 1.92 4.22 4.65 4.85 5.27
Y: -0.84 -0.83 -0.81 -0.69 -0.52 -0.45 -0.40 -0.15 1.48 1.49 1.80 1.91 4.54 4.78 5.27 5.39
Z: -0.77 -0.75 -0.67 -0.64 -0.57 -0.49 -0.48 -0.11 1.19 1.38 1.76 1.85 4.32 4.45 4.83 4.96
R_2: -0.76 -0.74 -0.71 -0.67 -0.50 -0.40 -0.24 0.00 1.08 1.27 1.72 1.94 4.38 4.47 4.66 5.03
T_2: -0.75 -0.69 -0.62 -0.54 -0.48 -0.44 -0.28 -0.19 1.38 1.51 1.65 1.72 4.28 4.52 4.88 4.99
U_2: -0.81 -0.79 -0.69 -0.61 -0.46 -0.43 -0.29 -0.09 1.13 1.49 1.57 1.58 4.29 4.36 4.74 4.91
V_2: -0.80 -0.79 -0.69 -0.67 -0.57 -0.51 -0.37 0.00 1.42 1.46 1.70 1.79 4.53 4.53 4.82 5.32
0.25 of the way from Γ to X: -0.89 -0.81 -0.75 -0.61 -0.51 -0.49 -0.40 -0.18 1.53 1.66 1.73 1.81 4.73 4.85 5.03 5.44
0.5 of the way from Γ to X: -0.89 -0.84 -0.74 -0.64 -0.49 -0.45 -0.41 -0.15 1.48 1.63 1.71 1.85 4.46 4.78 4.94 5.35
0.75 of the way from Γ to X: -0.83 -0.77 -0.69 -0.62 -0.51 -0.45 -0.41 -0.14 1.46 1.56 1.68 1.90 4.27 4.70 4.88 5.29
0.25 of the way from Y to Γ: -0.87 -0.82 -0.77 -0.69 -0.52 -0.45 -0.41 -0.17 1.47 1.52 1.78 1.90 4.58 4.79 5.24 5.39
0.5 of the way from Y to Γ: -0.87 -0.80 -0.71 -0.69 -0.52 -0.44 -0.42 -0.18 1.50 1.58 1.75 1.88 4.67 4.84 5.18 5.38
0.75 of the way from Y to Γ: -0.86 -0.78 -0.70 -0.64 -0.54 -0.45 -0.42 -0.20 1.54 1.63 1.72 1.84 4.79 4.87 5.14 5.38
0.25 of the way from Γ to Z: -0.85 -0.79 -0.69 -0.63 -0.55 -0.47 -0.43 -0.19 1.49 1.65 1.71 1.82 4.77 4.86 5.13 5.23
0.5 of the way from Γ to Z: -0.81 -0.79 -0.69 -0.67 -0.53 -0.48 -0.45 -0.16 1.35 1.55 1.74 1.82 4.58 4.80 4.95 5.10
0.75 of the way from Γ to Z: -0.77 -0.75 -0.72 -0.65 -0.55 -0.49 -0.47 -0.13 1.24 1.43 1.76 1.84 4.38 4.58 4.87 4.98
0.25 of the way from R_2 to Γ: -0.81 -0.77 -0.71 -0.62 -0.53 -0.43 -0.27 -0.02 1.15 1.34 1.70 1.91 4.34 4.50 4.68 5.16
0.5 of the way from R_2 to Γ: -0.81 -0.77 -0.67 -0.64 -0.49 -0.46 -0.39 -0.08 1.32 1.53 1.65 1.84 4.35 4.68 4.79 5.36
0.75 of the way from R_2 to Γ: -0.84 -0.77 -0.72 -0.63 -0.52 -0.47 -0.42 -0.16 1.51 1.62 1.70 1.78 4.60 4.84 4.95 5.45
0.25 of the way from Γ to T_2: -0.86 -0.76 -0.69 -0.61 -0.56 -0.46 -0.41 -0.20 1.55 1.64 1.72 1.77 4.77 4.86 5.09 5.30
0.5 of the way from Γ to T_2: -0.80 -0.71 -0.66 -0.65 -0.54 -0.45 -0.37 -0.19 1.49 1.64 1.67 1.72 4.57 4.78 5.00 5.14
0.75 of the way from Γ to T_2: -0.77 -0.70 -0.63 -0.56 -0.53 -0.44 -0.31 -0.19 1.41 1.56 1.65 1.72 4.36 4.62 4.91 5.02
0.25 of the way from U_2 to Γ: -0.79 -0.75 -0.70 -0.61 -0.52 -0.45 -0.33 -0.10 1.21 1.50 1.56 1.64 4.20 4.60 4.70 5.07
0.5 of the way from U_2 to Γ: -0.81 -0.75 -0.71 -0.61 -0.55 -0.48 -0.41 -0.13 1.39 1.53 1.62 1.72 4.30 4.75 4.89 5.26
0.75 of the way from U_2 to Γ: -0.84 -0.78 -0.73 -0.59 -0.56 -0.48 -0.43 -0.18 1.56 1.56 1.70 1.79 4.63 4.84 5.06 5.37
0.25 of the way from Γ to V_2: -0.87 -0.81 -0.75 -0.59 -0.55 -0.47 -0.38 -0.20 1.56 1.62 1.71 1.82 4.77 4.82 5.15 5.31
0.5 of the way from Γ to V_2: -0.89 -0.80 -0.73 -0.65 -0.55 -0.42 -0.39 -0.15 1.45 1.62 1.70 1.83 4.60 4.70 4.98 5.28
0.75 of the way from Γ to V_2: -0.84 -0.75 -0.72 -0.62 -0.57 -0.52 -0.38 -0.05 1.38 1.56 1.70 1.80 4.51 4.58 4.86 5.33
The density of states per eV and atom, smeared by 0.1 eV, against the energy in eV from the valence top. An orbital's share counts only what lies in the atoms' spheres. Energies with no states are left out. Columns: total, Cl p, Pd d, Tl s, Tl p.
-6.0: 0.15 0.04 0.02 0.00 0.00
-5.8: 0.76 0.18 0.15 0.02 0.00
-5.6: 1.03 0.25 0.22 0.03 0.00
-5.4: 0.92 0.21 0.20 0.03 0.00
-5.2: 0.95 0.22 0.19 0.04 0.00
-5.0: 0.97 0.23 0.20 0.04 0.00
-4.8: 0.86 0.21 0.17 0.03 0.00
-4.6: 0.70 0.17 0.12 0.03 0.00
-4.4: 0.74 0.19 0.09 0.05 0.00
-4.2: 1.10 0.29 0.14 0.06 0.00
-4.0: 1.00 0.27 0.15 0.04 0.00
-3.8: 1.07 0.29 0.18 0.03 0.00
-3.6: 0.73 0.19 0.14 0.03 0.00
-3.4: 0.69 0.18 0.14 0.03 0.00
-3.2: 0.75 0.21 0.13 0.01 0.00
-3.0: 0.90 0.25 0.18 0.01 0.00
-2.8: 1.07 0.30 0.24 0.01 0.00
-2.6: 1.16 0.32 0.26 0.02 0.00
-2.4: 1.20 0.33 0.28 0.03 0.00
-2.2: 0.99 0.26 0.25 0.05 0.00
-2.0: 0.97 0.27 0.23 0.04 0.00
-1.8: 0.88 0.25 0.22 0.03 0.00
-1.6: 0.78 0.18 0.28 0.02 0.00
-1.4: 1.21 0.20 0.61 0.01 0.00
-1.2: 1.36 0.21 0.72 0.01 0.00
-1.0: 1.65 0.26 0.88 0.02 0.01
-0.8: 1.91 0.32 1.00 0.02 0.00
-0.6: 1.52 0.25 0.79 0.03 0.00
-0.4: 1.18 0.19 0.60 0.05 0.00
-0.2: 0.50 0.07 0.28 0.01 0.00
0.0: 0.28 0.04 0.17 0.00 0.00
0.2: 0.01 0.00 0.01 0.00 0.00
1.0: 0.04 0.01 0.02 0.00 0.00
1.2: 0.27 0.05 0.14 0.00 0.00
1.4: 0.63 0.13 0.31 0.00 0.00
1.6: 0.75 0.17 0.36 0.00 0.00
1.8: 0.63 0.15 0.30 0.00 0.00
2.0: 0.18 0.04 0.08 0.00 0.00
4.0: 0.01 0.00 0.00 0.00 0.00
4.2: 0.13 0.01 0.00 0.00 0.03
4.4: 0.39 0.02 0.01 0.00 0.09
4.6: 0.56 0.03 0.02 0.00 0.14
4.8: 0.63 0.04 0.02 0.00 0.16
5.0: 0.38 0.03 0.01 0.00 0.10
5.2: 0.30 0.02 0.01 0.00 0.08
5.4: 0.62 0.05 0.01 0.00 0.17
5.6: 0.44 0.03 0.01 0.00 0.13
5.8: 0.27 0.02 0.00 0.00 0.08
6.0: 0.21 0.02 0.01 0.00 0.03
6.2: 0.33 0.03 0.02 0.00 0.02
6.4: 0.13 0.01 0.01 0.00 0.00
6.6: 0.13 0.01 0.00 0.00 0.00
6.8: 0.29 0.02 0.01 0.00 0.00
7.0: 0.47 0.03 0.01 0.00 0.01
7.2: 0.52 0.04 0.01 0.00 0.02
7.4: 0.45 0.04 0.01 0.00 0.02
7.6: 0.50 0.04 0.01 0.00 0.02
7.8: 0.37 0.03 0.01 0.00 0.02
8.0: 0.33 0.02 0.01 0.00 0.02
8.2: 0.32 0.02 0.01 0.00 0.01
8.4: 0.34 0.02 0.01 0.00 0.01
8.6: 0.29 0.02 0.01 0.00 0.01
8.8: 0.46 0.02 0.01 0.00 0.01

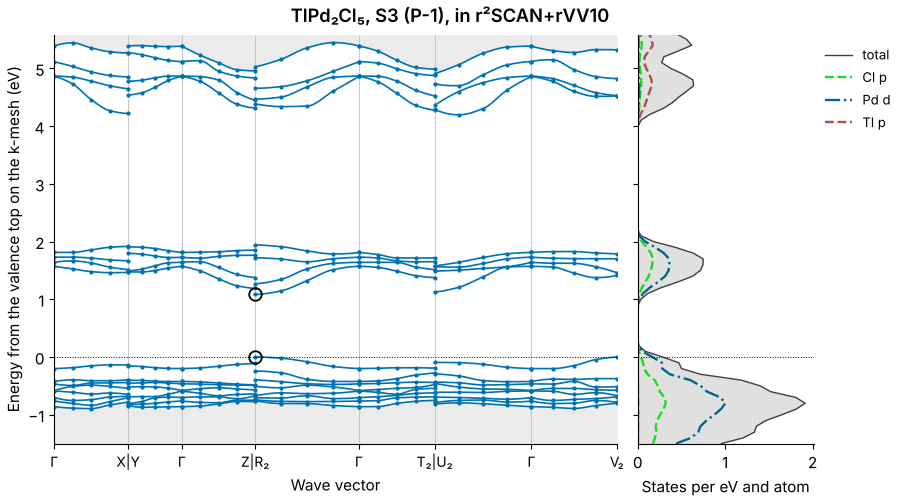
Bands and density of states of S3, in its cell of 16 atoms. The gap is 1.08 eV and direct. The valence top lies at R₂ with most weight on Pd d, and the conduction bottom at R₂ with most on Pd d. Dots are calculated levels and lines join them in order of energy; only 16 bands round the valence top were kept, and any others lie in the grey areas. Rings mark the band edges.

S4, an ordered state, has 16 atoms in the cell that was calculated.
Its relaxation, from the learned potential's structure, with the volume in Å³/atom, the pressure in GPa, the largest force in eV/Å and the energy in meV/atom above the last step's:
23.670 +0.91 0.203 +1.92
24.146 +0.39 0.198 +2.37
23.735 +0.08 0.036 +0.10
23.748 +0.07 0.009 +0.02
23.721 +0.12 0.023 +0.05
23.739 +0.10 0.005 0.00
Relaxed:
P-1; a 6.511, b 6.539, c 9.595, α 103.0, β 93.0, γ 105.9
Tl 2i 0.831 0.600 0.867
Pd 1d 0.500 0.000 0.000
Pd 2i 0.268 0.625 0.631
Pd 1b 0.000 0.000 0.500
Cl 2i 0.744 0.699 0.537
Cl 2i 0.693 0.532 0.181
Cl 2i 0.717 0.049 0.211
Cl 2i 0.765 0.210 0.556
Cl 2i 0.199 0.913 0.117
Tl has 9 Cl at 3.19–3.46 Å; Pd has 4 Cl at 2.29–2.33 Å.
By those neighbours, the Tl polyhedra share corners, edges and faces with one another and form sheets; the Pd polyhedra share corners with one another and form sheets. All the bonds between cations and anions together form a three-dimensional network.

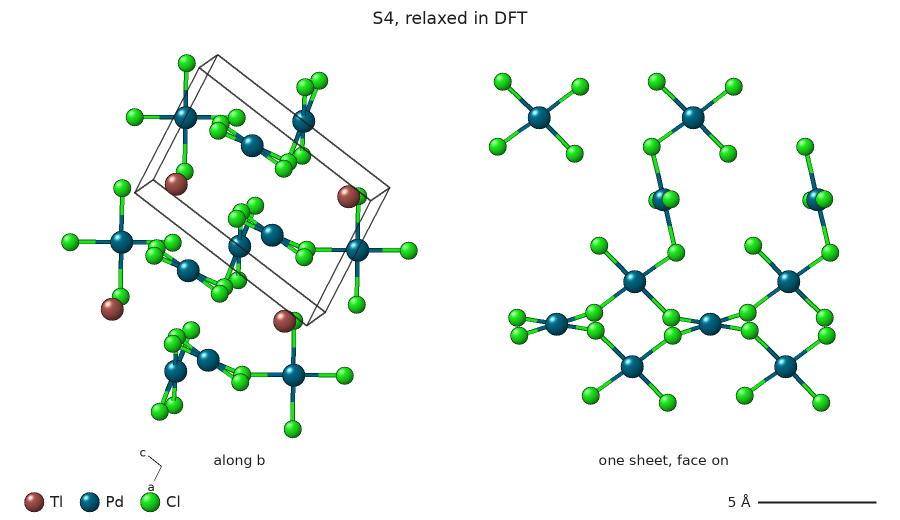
S4, relaxed in DFT, seen along b (left) and as one sheet, face on (right), with its conventional cell outlined. The bonds of Tl are left out.

Volume 23.74 Å³/atom. Energy +3.4 meV/atom above DFT's lowest, where the learned potential had +1.0 above its own lowest of these.
On the final k-mesh, 4×4×3, the largest force is 0.005 eV/Å.
The gap is 0.93 eV, and the smallest direct one 0.94 eV.
The valence top lies at R_2, and is 44% Pd d, 34% Cl p and 22% Tl s. Its inverse masses along x, y and z are 1.61, 0.65 and 0.16 per electron mass.
The conduction bottom lies at k = (0.500, 0.500, 0.333) in the calculated cell's axes, and is 73% Pd d, 21% Cl p and 4% Cl s. Its inverse masses along x, y and z are 1.17, 0.93 and 0.62 per electron mass.
The relaxation and the bands in r²SCAN+rVV10 took 3234 s on 16 CPU cores (Intel(R) Xeon(R) Processor).
In our DFT code, on that code's own k-mesh, r²SCAN without rVV10 gives a gap of 0.94 eV and the hybrid with 18.1% exact exchange 2.21 eV. That share is 1/ε∞, with ε∞ = 5.52 from r²SCAN's linear response for S3, since this one's own ε∞ wasn't calculated. Adding the shift gives 2.20 eV.
The bands nearest the valence top, in eV from it:
Γ: -0.91 -0.82 -0.80 -0.70 -0.64 -0.60 -0.44 -0.31 1.28 1.70 1.74 2.07 4.68 5.15 5.19 5.57
X: -0.86 -0.85 -0.74 -0.69 -0.65 -0.51 -0.42 -0.30 1.24 1.65 1.85 1.91 4.55 4.94 5.28 5.45
Y: -0.83 -0.77 -0.59 -0.56 -0.52 -0.41 -0.36 -0.33 1.38 1.47 1.84 1.99 4.41 4.58 4.81 5.38
Z: -0.81 -0.80 -0.73 -0.67 -0.62 -0.47 -0.30 -0.26 1.13 1.31 1.49 1.92 4.26 4.68 5.05 5.28
R_2: -0.83 -0.78 -0.60 -0.57 -0.45 -0.41 -0.23 0.01 0.96 1.10 1.45 1.76 3.89 4.42 4.95 5.01
T_2: -0.76 -0.67 -0.66 -0.51 -0.40 -0.38 -0.30 -0.03 1.00 1.14 1.31 1.88 3.91 4.43 4.95 5.03
U_2: -0.76 -0.76 -0.69 -0.59 -0.57 -0.55 -0.37 -0.26 1.27 1.28 1.33 1.83 4.23 4.82 5.03 5.19
V_2: -0.91 -0.77 -0.59 -0.58 -0.52 -0.48 -0.39 -0.32 1.36 1.66 1.69 2.01 4.44 4.49 4.74 5.45
0.25 of the way from Γ to X: -0.89 -0.83 -0.78 -0.71 -0.63 -0.59 -0.44 -0.31 1.28 1.69 1.76 2.05 4.64 5.14 5.18 5.56
0.5 of the way from Γ to X: -0.88 -0.82 -0.79 -0.71 -0.63 -0.56 -0.43 -0.31 1.26 1.67 1.79 2.00 4.58 5.07 5.21 5.54
0.75 of the way from Γ to X: -0.87 -0.84 -0.76 -0.69 -0.64 -0.52 -0.42 -0.31 1.25 1.66 1.83 1.94 4.56 4.98 5.26 5.49
0.25 of the way from Y to Γ: -0.81 -0.80 -0.66 -0.58 -0.52 -0.41 -0.39 -0.34 1.37 1.50 1.84 1.99 4.46 4.68 4.85 5.37
0.5 of the way from Y to Γ: -0.86 -0.81 -0.74 -0.60 -0.54 -0.49 -0.43 -0.35 1.34 1.58 1.81 2.01 4.58 4.90 5.02 5.33
0.75 of the way from Y to Γ: -0.91 -0.82 -0.77 -0.65 -0.61 -0.56 -0.46 -0.33 1.30 1.66 1.77 2.05 4.66 5.09 5.17 5.43
0.25 of the way from Γ to Z: -0.88 -0.83 -0.78 -0.70 -0.62 -0.57 -0.44 -0.31 1.28 1.66 1.70 2.02 4.73 5.06 5.16 5.65
0.5 of the way from Γ to Z: -0.85 -0.81 -0.76 -0.68 -0.63 -0.47 -0.43 -0.30 1.25 1.54 1.58 1.95 4.79 4.87 5.08 5.50
0.75 of the way from Γ to Z: -0.84 -0.82 -0.72 -0.68 -0.63 -0.45 -0.33 -0.30 1.19 1.36 1.51 1.92 4.44 4.81 5.03 5.32
0.25 of the way from R_2 to Γ: -0.84 -0.73 -0.67 -0.51 -0.49 -0.42 -0.26 -0.11 1.02 1.23 1.45 1.77 4.05 4.50 4.92 5.27
0.5 of the way from R_2 to Γ: -0.79 -0.76 -0.64 -0.60 -0.57 -0.47 -0.36 -0.28 1.15 1.48 1.51 1.85 4.48 4.70 4.93 5.53
0.75 of the way from R_2 to Γ: -0.83 -0.82 -0.76 -0.69 -0.60 -0.54 -0.43 -0.31 1.25 1.60 1.71 2.00 4.72 5.02 5.10 5.38
0.25 of the way from Γ to T_2: -0.86 -0.81 -0.77 -0.69 -0.60 -0.56 -0.43 -0.30 1.24 1.62 1.69 2.03 4.70 5.02 5.06 5.52
0.5 of the way from Γ to T_2: -0.77 -0.76 -0.69 -0.66 -0.55 -0.48 -0.38 -0.25 1.14 1.44 1.53 1.96 4.50 4.72 4.87 5.57
0.75 of the way from Γ to T_2: -0.76 -0.68 -0.65 -0.56 -0.47 -0.42 -0.31 -0.12 1.03 1.24 1.37 1.90 4.08 4.51 4.88 5.27
0.25 of the way from U_2 to Γ: -0.80 -0.75 -0.67 -0.67 -0.60 -0.51 -0.34 -0.31 1.27 1.33 1.42 1.84 4.42 4.94 4.99 5.24
0.5 of the way from U_2 to Γ: -0.83 -0.77 -0.75 -0.70 -0.61 -0.48 -0.43 -0.32 1.28 1.49 1.60 1.89 4.81 4.86 5.15 5.50
0.75 of the way from U_2 to Γ: -0.87 -0.79 -0.78 -0.73 -0.62 -0.55 -0.45 -0.31 1.28 1.64 1.72 2.00 4.72 5.10 5.20 5.53
0.25 of the way from Γ to V_2: -0.90 -0.81 -0.76 -0.68 -0.60 -0.56 -0.46 -0.32 1.29 1.69 1.75 2.05 4.60 5.04 5.19 5.53
0.5 of the way from Γ to V_2: -0.88 -0.83 -0.72 -0.59 -0.55 -0.50 -0.47 -0.33 1.31 1.66 1.75 2.02 4.51 4.80 5.00 5.45
0.75 of the way from Γ to V_2: -0.91 -0.74 -0.72 -0.55 -0.52 -0.47 -0.42 -0.33 1.34 1.65 1.72 2.01 4.46 4.59 4.81 5.40
The density of states per eV and atom, smeared by 0.1 eV, against the energy in eV from the valence top. An orbital's share counts only what lies in the atoms' spheres. Energies with no states are left out. Columns: total, Cl p, Pd d, Tl s, Tl p.
-6.4: 0.02 0.00 0.00 0.00 0.00
-6.2: 0.25 0.07 0.04 0.00 0.00
-6.0: 0.51 0.13 0.11 0.00 0.00
-5.8: 0.70 0.17 0.16 0.01 0.00
-5.6: 0.54 0.13 0.12 0.02 0.00
-5.4: 0.86 0.20 0.16 0.05 0.00
-5.2: 0.87 0.20 0.16 0.05 0.00
-5.0: 0.90 0.20 0.16 0.06 0.00
-4.8: 0.81 0.19 0.14 0.05 0.00
-4.6: 1.00 0.24 0.19 0.04 0.00
-4.4: 0.87 0.23 0.15 0.02 0.00
-4.2: 1.00 0.27 0.16 0.02 0.00
-4.0: 0.93 0.25 0.14 0.03 0.00
-3.8: 0.91 0.25 0.13 0.04 0.00
-3.6: 0.80 0.23 0.11 0.03 0.00
-3.4: 0.70 0.20 0.11 0.02 0.00
-3.2: 0.94 0.27 0.16 0.02 0.00
-3.0: 0.97 0.28 0.18 0.02 0.00
-2.8: 0.87 0.25 0.17 0.02 0.00
-2.6: 0.93 0.26 0.19 0.02 0.00
-2.4: 1.17 0.33 0.27 0.02 0.00
-2.2: 1.20 0.32 0.32 0.03 0.00
-2.0: 0.92 0.23 0.27 0.03 0.00
-1.8: 0.78 0.18 0.27 0.03 0.00
-1.6: 1.01 0.19 0.44 0.03 0.00
-1.4: 1.37 0.23 0.66 0.04 0.00
-1.2: 1.43 0.24 0.70 0.03 0.00
-1.0: 1.58 0.26 0.82 0.02 0.00
-0.8: 1.64 0.24 0.91 0.02 0.00
-0.6: 1.52 0.24 0.81 0.03 0.00
-0.4: 1.39 0.23 0.72 0.03 0.00
-0.2: 0.54 0.10 0.26 0.02 0.00
0.0: 0.06 0.01 0.02 0.01 0.00
0.8: 0.01 0.00 0.01 0.00 0.00
1.0: 0.16 0.03 0.08 0.00 0.00
1.2: 0.45 0.09 0.23 0.00 0.00
1.4: 0.55 0.11 0.27 0.00 0.00
1.6: 0.53 0.11 0.26 0.00 0.00
1.8: 0.50 0.11 0.24 0.00 0.00
2.0: 0.28 0.07 0.13 0.00 0.00
2.2: 0.02 0.01 0.01 0.00 0.00
3.8: 0.02 0.00 0.00 0.00 0.01
4.0: 0.08 0.00 0.00 0.00 0.02
4.2: 0.12 0.01 0.00 0.00 0.03
4.4: 0.28 0.02 0.01 0.00 0.07
4.6: 0.35 0.02 0.01 0.00 0.08
4.8: 0.50 0.03 0.01 0.00 0.13
5.0: 0.46 0.03 0.01 0.00 0.12
5.2: 0.34 0.02 0.01 0.00 0.09
5.4: 0.48 0.03 0.01 0.00 0.13
5.6: 0.35 0.03 0.00 0.00 0.09
5.8: 0.22 0.02 0.00 0.00 0.05
6.0: 0.41 0.03 0.01 0.00 0.09
6.2: 0.29 0.02 0.01 0.00 0.04
6.4: 0.42 0.03 0.01 0.00 0.04
6.6: 0.43 0.03 0.01 0.00 0.03
6.8: 0.41 0.03 0.01 0.00 0.02
7.0: 0.51 0.04 0.02 0.00 0.02
7.2: 0.48 0.03 0.01 0.00 0.02
7.4: 0.48 0.04 0.01 0.00 0.02
7.6: 0.52 0.04 0.02 0.00 0.02
7.8: 0.53 0.05 0.02 0.00 0.02
8.0: 0.29 0.02 0.01 0.00 0.01
8.2: 0.20 0.02 0.00 0.00 0.01
8.4: 0.36 0.03 0.01 0.00 0.02
8.6: 0.34 0.02 0.01 0.00 0.01
8.8: 0.40 0.02 0.01 0.00 0.01

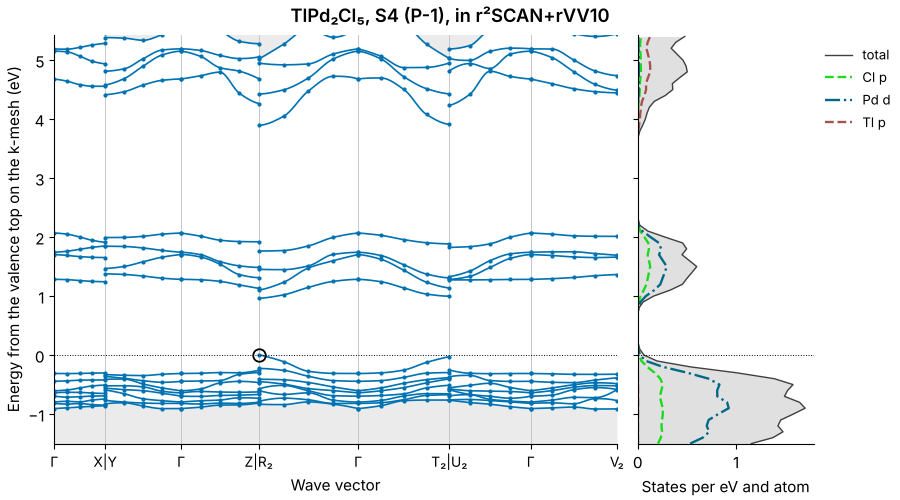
Bands and density of states of S4, in its cell of 16 atoms. The gap is 0.93 eV and indirect. The valence top lies at R₂ with most weight on Pd d, and the conduction bottom at k = (0.50, 0.50, 0.33) in the calculated cell's axes with most on Pd d. Dots are calculated levels and lines join them in order of energy; only 16 bands round the valence top were kept, and any others lie in the grey areas. A ring marks the valence top.

S5, an ordered state, has 16 atoms in the cell that was calculated.
Relaxed:
C2/c; a 17.130, b 5.000, c 10.148, α 90.0, β 112.9, γ 90.0
Tl 4d 0.750 0.250 0.000
Pd 8f 0.547 0.789 0.638
Cl 8f 0.686 0.724 0.783
Cl 4e 0.000 0.963 0.750
Cl 8f 0.591 0.127 0.525
Tl has 8 Cl at 3.13–3.46 Å; Pd has 4 Cl at 2.27–2.33 Å.
By those neighbours, the Tl polyhedra share edges with one another and form sheets; the Pd polyhedra share corners and edges with one another and form chains. All the bonds between cations and anions together form a three-dimensional network.
Volume 25.01 Å³/atom. Energy +14.9 meV/atom above DFT's lowest, where the learned potential had +1.3 above its own lowest of these.
On the final k-mesh, 5×3×3, the largest force is 0.011 eV/Å.
The gap is 1.41 eV, and the smallest direct one 1.46 eV.
The valence top lies at C, and is 66% Pd d, 26% Cl p and 8% Tl s. Its inverse masses along x, y and z are 0.24, 0.23 and 0.49 per electron mass.
The conduction bottom lies at Γ, and is 72% Pd d and 24% Cl p. Its inverse masses along x, y and z are 1.18, 0.35 and 0.61 per electron mass.
The relaxation and the bands in r²SCAN+rVV10 took 1936 s on 16 CPU cores (Intel(R) Xeon(R) Processor @ 2.80GHz).
In our DFT code, on that code's own k-mesh, r²SCAN without rVV10 gives a gap of 1.43 eV and the hybrid with 18.1% exact exchange 2.91 eV. That share is 1/ε∞, with ε∞ = 5.52 from r²SCAN's linear response for S3, since this one's own ε∞ wasn't calculated. Adding the shift gives 2.89 eV.

S6, an ordered state, has 16 atoms in the cell that was calculated.
Relaxed:
P2/c; a 8.111, b 5.045, c 9.996, α 90.0, β 100.7, γ 90.0
Tl 2e 0.000 0.287 0.250
Pd 4g 0.594 0.715 0.409
Cl 4g 0.869 0.789 0.401
Cl 2f 0.500 0.039 0.250
Cl 4g 0.680 0.377 0.563
Tl has 8 Cl at 3.21–3.48 Å; Pd has 4 Cl at 2.28–2.34 Å.
By those neighbours, the Tl polyhedra share edges with one another and form sheets; the Pd polyhedra share corners and edges with one another and form chains. All the bonds between cations and anions together form a three-dimensional network.
Volume 25.12 Å³/atom. Energy +14.8 meV/atom above DFT's lowest, where the learned potential had +1.4 above its own lowest of these.
On the final k-mesh, 5×3×3, the largest force is 0.012 eV/Å.
The gap is 1.42 eV, and the smallest direct one 1.56 eV.
The valence top lies at C_2, and is 76% Pd d, 18% Cl p and 5% Tl s. Its inverse masses along x, y and z are 0.08, 0.30 and 0.18 per electron mass.
The conduction bottom lies at Γ, and is 72% Pd d and 25% Cl p. Its inverse masses along x, y and z are 0.18, 1.19 and 0.33 per electron mass.
The relaxation and the bands in r²SCAN+rVV10 took 1156 s on 16 CPU cores (AMD EPYC).
In our DFT code, on that code's own k-mesh, r²SCAN without rVV10 gives a gap of 1.46 eV and the hybrid with 18.1% exact exchange 2.94 eV. That share is 1/ε∞, with ε∞ = 5.52 from r²SCAN's linear response for S3, since this one's own ε∞ wasn't calculated. Adding the shift gives 2.90 eV.

S7, an ordered state, has 32 atoms in the cell that was calculated.
Its relaxation, from the learned potential's structure, with the volume in Å³/atom, the pressure in GPa, the largest force in eV/Å and the energy in meV/atom above the last step's:
25.110 +0.77 0.215 +1.79
25.601 +0.39 0.209 +2.37
25.028 +0.44 0.098 +0.57
24.987 +0.23 0.036 +0.09
24.946 +0.07 0.016 0.00
Relaxed:
P21; a 4.708, b 22.725, c 7.759, α 90.0, β 105.9, γ 90.0
Tl 2a 0.907 0.677 0.976
Tl 2a 0.905 0.809 0.477
Pd 2a 0.660 0.860 0.967
Pd 2a 0.501 0.493 0.249
Pd 2a 0.501 0.493 0.749
Pd 2a 0.661 0.626 0.465
Cl 2a 0.838 0.930 0.185
Cl 2a 0.244 0.916 0.832
Cl 2a 0.245 0.570 0.330
Cl 2a 0.839 0.556 0.683
Cl 2a 0.534 0.937 0.507
Cl 2a 0.535 0.548 0.005
Cl 2a 0.526 0.699 0.252
Cl 2a 0.075 0.680 0.603
Cl 2a 0.074 0.806 0.104
Cl 2a 0.525 0.787 0.754
Tl has 8 Cl at 3.12–3.69 Å; Pd has 4 Cl at 2.30–2.33 Å.
By those neighbours, the Tl polyhedra share corners and edges with one another and form sheets; the Pd polyhedra share corners with one another and form chains. All the bonds between cations and anions together form a three-dimensional network.

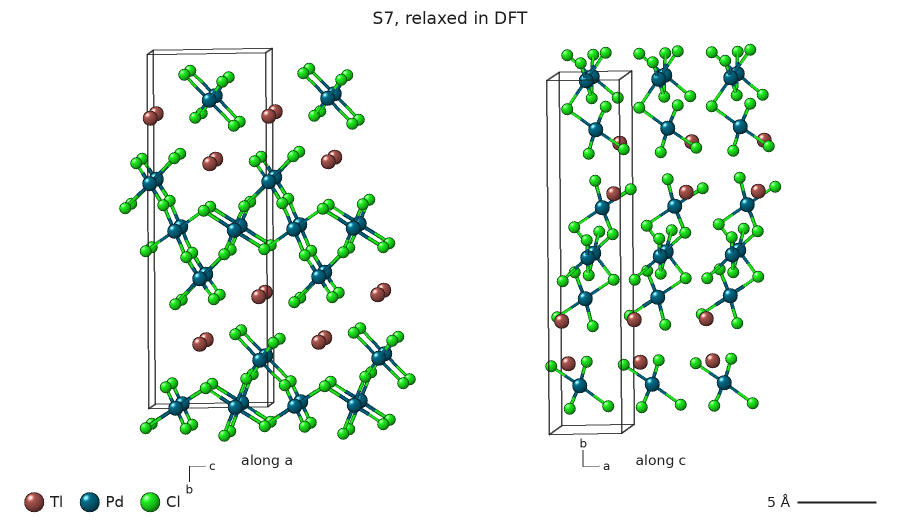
S7, relaxed in DFT, seen along a (left) and along c (right), with its conventional cell outlined. The bonds of Tl are left out.

Volume 24.95 Å³/atom. Energy +8.4 meV/atom above DFT's lowest, where the learned potential had +1.7 above its own lowest of these.
On the final k-mesh, 5×3×1, the largest force is 0.019 eV/Å.
The gap is 1.22 eV, and the smallest direct one 1.25 eV.
The valence top lies at Γ, and is 61% Pd d, 27% Cl p and 11% Tl s. Its inverse masses along x, y and z are 0.40, 0.50 and 0.57 per electron mass.
The conduction bottom lies at k = (0.200, 0.333, 0.000) in the calculated cell's axes, and is 70% Pd d and 26% Cl p. Its inverse masses along x, y and z are 0.32, 0.21 and 0.20 per electron mass.
The relaxation and the bands in r²SCAN+rVV10 took 3509 s on 16 CPU cores (AMD EPYC).
In our DFT code, on that code's own k-mesh, r²SCAN without rVV10 gives a gap of 1.22 eV and the hybrid with 18.1% exact exchange 2.64 eV. That share is 1/ε∞, with ε∞ = 5.52 from r²SCAN's linear response for S3, since this one's own ε∞ wasn't calculated. Adding the shift gives 2.64 eV.
The bands nearest the valence top, in eV from it:
Γ: -0.33 -0.28 -0.26 -0.24 -0.12 -0.10 -0.07 0.00 1.25 1.27 1.62 1.67 1.78 1.93 2.07 2.18
Z: -0.33 -0.33 -0.25 -0.25 -0.11 -0.11 -0.03 -0.03 1.26 1.26 1.65 1.65 1.83 1.83 2.14 2.14
D: -0.45 -0.45 -0.24 -0.24 -0.17 -0.17 -0.12 -0.12 1.32 1.32 1.47 1.47 1.85 1.85 1.87 1.87
B: -0.45 -0.45 -0.24 -0.24 -0.17 -0.17 -0.12 -0.12 1.32 1.32 1.47 1.47 1.85 1.85 1.87 1.87
A: -0.52 -0.52 -0.45 -0.44 -0.27 -0.27 -0.15 -0.14 1.33 1.33 1.46 1.46 1.78 1.78 2.05 2.05
E: -0.48 -0.48 -0.46 -0.46 -0.27 -0.27 -0.14 -0.14 1.33 1.33 1.46 1.46 1.78 1.78 2.05 2.05
C_2: -0.45 -0.45 -0.30 -0.30 -0.24 -0.24 -0.15 -0.15 1.30 1.30 1.51 1.51 1.79 1.79 2.16 2.16
Y_2: -0.45 -0.44 -0.30 -0.29 -0.24 -0.24 -0.16 -0.15 1.29 1.30 1.40 1.67 1.76 1.88 1.94 2.27
0.5 of the way from Γ to Z: -0.34 -0.29 -0.26 -0.24 -0.11 -0.10 -0.06 -0.01 1.26 1.27 1.63 1.66 1.79 1.89 2.10 2.17
0.5 of the way from Z to D: -0.35 -0.35 -0.23 -0.23 -0.14 -0.14 -0.09 -0.09 1.27 1.27 1.62 1.62 1.76 1.76 2.05 2.05
0.5 of the way from D to B: -0.45 -0.45 -0.24 -0.24 -0.17 -0.17 -0.12 -0.12 1.32 1.32 1.47 1.47 1.85 1.85 1.87 1.87
0.5 of the way from B to Γ: -0.43 -0.28 -0.25 -0.22 -0.15 -0.14 -0.10 -0.09 1.27 1.27 1.60 1.64 1.71 1.82 2.00 2.08
0.5 of the way from Γ to A: -0.44 -0.42 -0.36 -0.32 -0.28 -0.22 -0.14 -0.13 1.24 1.29 1.52 1.58 1.68 1.92 1.97 2.14
0.5 of the way from A to E: -0.50 -0.50 -0.45 -0.45 -0.27 -0.27 -0.15 -0.14 1.33 1.33 1.46 1.46 1.78 1.79 2.05 2.05
0.5 of the way from E to Z: -0.42 -0.42 -0.34 -0.34 -0.24 -0.24 -0.13 -0.13 1.26 1.26 1.54 1.54 1.78 1.78 2.08 2.08
0.5 of the way from Z to C_2: -0.42 -0.42 -0.34 -0.34 -0.21 -0.21 -0.18 -0.18 1.26 1.26 1.68 1.68 1.76 1.76 2.06 2.06
0.5 of the way from C_2 to Y_2: -0.45 -0.44 -0.31 -0.29 -0.24 -0.24 -0.16 -0.15 1.29 1.30 1.43 1.61 1.77 1.83 2.04 2.24
0.5 of the way from Y_2 to Γ: -0.42 -0.42 -0.37 -0.28 -0.25 -0.22 -0.19 -0.16 1.25 1.27 1.67 1.70 1.74 1.77 2.05 2.07
The density of states per eV and atom, smeared by 0.1 eV, against the energy in eV from the valence top. An orbital's share counts only what lies in the atoms' spheres. Energies with no states are left out. Columns: total, Cl p, Pd d, Tl s, Tl p.
-6.2: 0.11 0.03 0.02 0.00 0.00
-6.0: 0.34 0.09 0.07 0.00 0.00
-5.8: 0.60 0.15 0.14 0.00 0.00
-5.6: 0.48 0.11 0.12 0.01 0.00
-5.4: 0.86 0.21 0.18 0.02 0.00
-5.2: 0.89 0.21 0.17 0.03 0.00
-5.0: 1.18 0.29 0.23 0.04 0.00
-4.8: 0.98 0.25 0.19 0.03 0.00
-4.6: 0.81 0.20 0.14 0.05 0.00
-4.4: 0.73 0.17 0.10 0.07 0.00
-4.2: 0.76 0.18 0.10 0.08 0.00
-4.0: 0.61 0.16 0.08 0.04 0.00
-3.8: 0.84 0.25 0.10 0.02 0.00
-3.6: 1.08 0.31 0.16 0.02 0.00
-3.4: 1.06 0.30 0.18 0.02 0.00
-3.2: 1.05 0.30 0.19 0.02 0.00
-3.0: 0.90 0.26 0.17 0.02 0.00
-2.8: 1.02 0.29 0.20 0.02 0.00
-2.6: 1.03 0.29 0.21 0.02 0.00
-2.4: 0.86 0.25 0.17 0.02 0.00
-2.2: 1.09 0.33 0.22 0.03 0.00
-2.0: 0.91 0.27 0.19 0.03 0.00
-1.8: 0.84 0.20 0.28 0.02 0.00
-1.6: 0.93 0.18 0.40 0.02 0.00
-1.4: 1.47 0.27 0.69 0.03 0.00
-1.2: 1.55 0.26 0.77 0.03 0.00
-1.0: 1.19 0.17 0.63 0.02 0.00
-0.8: 1.46 0.20 0.81 0.02 0.00
-0.6: 1.54 0.22 0.85 0.03 0.00
-0.4: 1.48 0.23 0.80 0.04 0.00
-0.2: 1.06 0.17 0.55 0.04 0.00
0.0: 0.26 0.04 0.13 0.01 0.00
1.0: 0.02 0.00 0.01 0.00 0.00
1.2: 0.39 0.08 0.20 0.00 0.00
1.4: 0.39 0.08 0.20 0.00 0.00
1.6: 0.52 0.11 0.26 0.00 0.00
1.8: 0.52 0.11 0.25 0.00 0.00
2.0: 0.44 0.10 0.20 0.00 0.00
2.2: 0.20 0.05 0.09 0.00 0.00
2.4: 0.02 0.00 0.01 0.00 0.00
4.2: 0.05 0.00 0.00 0.00 0.01
4.4: 0.20 0.01 0.00 0.00 0.05
4.6: 0.19 0.01 0.00 0.00 0.04
4.8: 0.48 0.03 0.01 0.00 0.12
5.0: 0.32 0.02 0.01 0.00 0.08
5.2: 0.38 0.02 0.01 0.00 0.09
5.4: 0.62 0.04 0.01 0.00 0.15
5.6: 0.77 0.05 0.01 0.00 0.20
5.8: 0.70 0.05 0.01 0.00 0.19
6.0: 0.34 0.02 0.01 0.00 0.06
6.2: 0.28 0.02 0.01 0.00 0.03
6.4: 0.30 0.02 0.01 0.00 0.01
6.6: 0.27 0.02 0.01 0.00 0.01
6.8: 0.41 0.03 0.01 0.00 0.01
7.0: 0.41 0.03 0.02 0.00 0.01
7.2: 0.56 0.05 0.02 0.00 0.01
7.4: 0.54 0.04 0.02 0.00 0.02
7.6: 0.33 0.03 0.01 0.00 0.01
7.8: 0.45 0.04 0.01 0.00 0.01
8.0: 0.44 0.04 0.01 0.00 0.01
8.2: 0.43 0.03 0.01 0.00 0.01
8.4: 0.25 0.02 0.01 0.00 0.00
8.6: 0.15 0.01 0.00 0.00 0.00

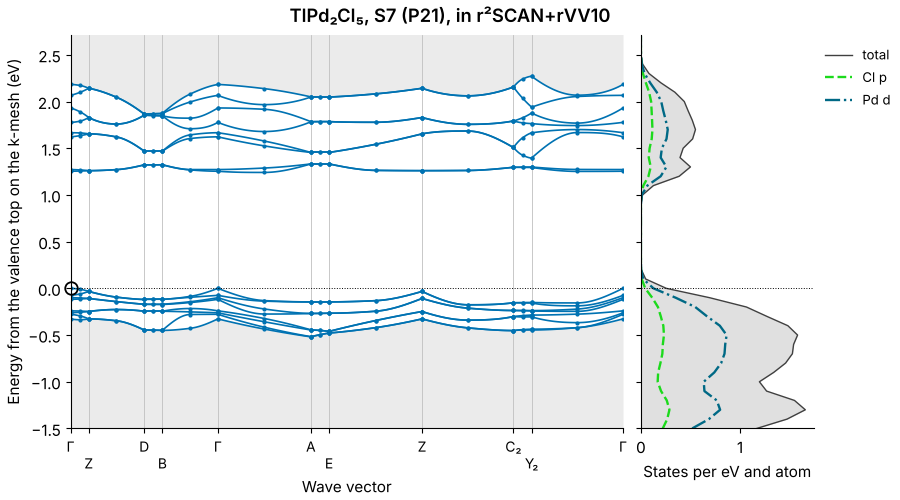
Bands and density of states of S7, in its cell of 32 atoms. The gap is 1.22 eV and indirect. The valence top lies at Γ with most weight on Pd d, and the conduction bottom at k = (0.20, 0.33, 0.00) in the calculated cell's axes with most on Pd d. Dots are calculated levels and lines join them in order of energy; only 16 bands round the valence top were kept, and any others lie in the grey areas. A ring marks the valence top.

S8, an ordered state, has 16 atoms in the cell that was calculated.
Its relaxation, from the learned potential's structure, with the volume in Å³/atom, the pressure in GPa, the largest force in eV/Å and the energy in meV/atom above the last step's:
25.041 +0.78 0.213 +1.62
25.544 +0.38 0.211 +2.19
24.968 +0.14 0.017 +0.09
24.913 +0.10 0.017 0.00
Relaxed:
Pc; a 4.762, b 11.311, c 7.715, α 90.0, β 106.4, γ 90.0
Tl 2a 0.323 0.368 0.971
Pd 2a 0.561 0.735 0.979
Pd 2a 0.703 0.004 0.695
Cl 2a 0.376 0.874 0.757
Cl 2a 0.976 0.849 0.111
Cl 2a 0.708 0.886 0.448
Cl 2a 0.702 0.410 0.695
Cl 2a 0.150 0.373 0.344
Tl has 8 Cl at 3.12–3.73 Å; Pd has 4 Cl at 2.29–2.34 Å.
By those neighbours, the Tl polyhedra share corners and edges with one another and form sheets; the Pd polyhedra share corners with one another and form chains. All the bonds between cations and anions together form a three-dimensional network.

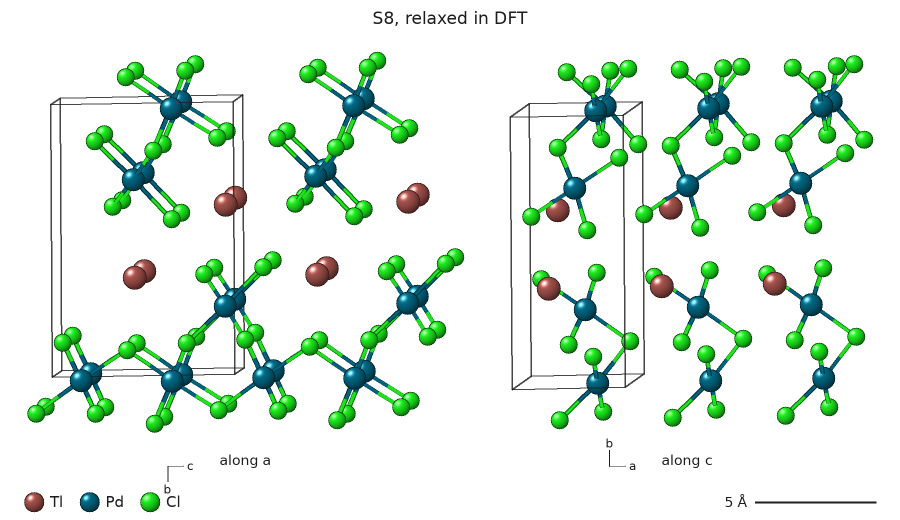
S8, relaxed in DFT, seen along a (left) and along c (right), with its conventional cell outlined. The bonds of Tl are left out.

Volume 24.91 Å³/atom. Energy +9.0 meV/atom above DFT's lowest, where the learned potential had +2.6 above its own lowest of these.
On the final k-mesh, 5×3×2, the largest force is 0.018 eV/Å.
The gap is 1.25 eV, and the smallest direct one 1.30 eV.
The valence top lies at Z, and is 58% Pd d, 27% Cl p and 13% Tl s. Its inverse masses along x, y and z are 0.19, -0.02 and 0.70 per electron mass.
The conduction bottom lies at k = (0.200, 0.333, 0.000) in the calculated cell's axes, and is 70% Pd d and 26% Cl p. Its inverse masses along x, y and z are 0.29, 0.39 and 0.48 per electron mass.
The relaxation and the bands in r²SCAN+rVV10 took 1905 s on 16 CPU cores (AMD EPYC).
In our DFT code, on that code's own k-mesh, r²SCAN without rVV10 gives a gap of 1.26 eV and the hybrid with 18.1% exact exchange 2.65 eV. That share is 1/ε∞, with ε∞ = 5.52 from r²SCAN's linear response for S3, since this one's own ε∞ wasn't calculated. Adding the shift gives 2.65 eV.
The bands nearest the valence top, in eV from it:
Γ: -0.69 -0.53 -0.48 -0.33 -0.31 -0.25 -0.03 -0.02 1.34 1.63 1.90 2.17 4.77 5.17 5.29 5.47
Z: -0.59 -0.56 -0.41 -0.33 -0.27 -0.22 -0.14 0.00 1.30 1.77 1.80 2.13 4.64 5.04 5.21 5.60
D: -0.62 -0.62 -0.52 -0.52 -0.32 -0.32 -0.12 -0.12 1.43 1.43 1.89 1.89 4.71 4.71 5.46 5.46
B: -0.66 -0.66 -0.55 -0.55 -0.37 -0.37 -0.12 -0.12 1.42 1.42 1.89 1.89 4.77 4.77 5.46 5.46
A: -0.80 -0.80 -0.59 -0.59 -0.41 -0.41 -0.14 -0.14 1.45 1.45 1.94 1.94 4.57 4.57 5.51 5.51
E: -0.84 -0.84 -0.54 -0.54 -0.46 -0.46 -0.12 -0.12 1.44 1.44 1.94 1.94 4.49 4.49 5.55 5.55
C_2: -0.79 -0.73 -0.70 -0.44 -0.33 -0.23 -0.11 -0.10 1.33 1.69 1.94 1.96 4.42 5.07 5.31 5.70
Y_2: -0.79 -0.70 -0.58 -0.44 -0.37 -0.31 -0.13 -0.09 1.30 1.49 1.82 2.26 4.46 5.03 5.42 5.66
0.25 of the way from Γ to Z: -0.66 -0.54 -0.46 -0.33 -0.31 -0.24 -0.04 -0.01 1.33 1.65 1.89 2.16 4.75 5.17 5.23 5.52
0.5 of the way from Γ to Z: -0.63 -0.55 -0.43 -0.32 -0.31 -0.24 -0.08 0.00 1.32 1.68 1.87 2.15 4.71 5.13 5.19 5.58
0.75 of the way from Γ to Z: -0.61 -0.55 -0.41 -0.33 -0.28 -0.23 -0.12 0.00 1.31 1.73 1.84 2.14 4.66 5.06 5.20 5.60
0.25 of the way from Z to D: -0.61 -0.56 -0.41 -0.36 -0.28 -0.22 -0.13 -0.03 1.31 1.76 1.78 2.11 4.67 5.06 5.14 5.60
0.5 of the way from Z to D: -0.65 -0.58 -0.44 -0.40 -0.29 -0.22 -0.11 -0.11 1.32 1.66 1.79 2.05 4.70 4.98 5.16 5.59
0.75 of the way from Z to D: -0.66 -0.60 -0.54 -0.42 -0.31 -0.28 -0.14 -0.10 1.36 1.54 1.82 1.98 4.69 4.81 5.36 5.51
0.25 of the way from D to B: -0.62 -0.62 -0.53 -0.53 -0.33 -0.33 -0.12 -0.12 1.43 1.43 1.89 1.89 4.72 4.72 5.46 5.46
0.5 of the way from D to B: -0.62 -0.62 -0.54 -0.54 -0.34 -0.34 -0.12 -0.12 1.43 1.43 1.89 1.89 4.74 4.74 5.46 5.46
0.75 of the way from D to B: -0.64 -0.64 -0.55 -0.55 -0.36 -0.36 -0.12 -0.12 1.43 1.43 1.89 1.89 4.76 4.76 5.46 5.46
0.25 of the way from B to Γ: -0.68 -0.62 -0.52 -0.51 -0.34 -0.34 -0.11 -0.10 1.36 1.53 1.82 1.98 4.77 4.85 5.43 5.47
0.5 of the way from B to Γ: -0.69 -0.54 -0.51 -0.42 -0.32 -0.29 -0.07 -0.07 1.33 1.61 1.81 2.07 4.79 5.00 5.42 5.43
0.75 of the way from B to Γ: -0.69 -0.52 -0.49 -0.35 -0.31 -0.26 -0.04 -0.03 1.34 1.64 1.86 2.14 4.78 5.12 5.34 5.45
0.25 of the way from Γ to A: -0.67 -0.53 -0.50 -0.34 -0.31 -0.28 -0.11 -0.03 1.36 1.57 1.87 2.15 4.84 5.17 5.33 5.39
0.5 of the way from Γ to A: -0.69 -0.62 -0.48 -0.45 -0.38 -0.25 -0.23 -0.08 1.40 1.48 1.85 2.10 4.80 4.86 5.32 5.47
0.75 of the way from Γ to A: -0.82 -0.64 -0.60 -0.54 -0.45 -0.24 -0.19 -0.16 1.43 1.45 1.87 2.02 4.59 4.67 5.46 5.52
0.25 of the way from A to E: -0.80 -0.80 -0.58 -0.58 -0.41 -0.41 -0.14 -0.14 1.45 1.45 1.94 1.94 4.56 4.56 5.52 5.52
0.5 of the way from A to E: -0.82 -0.82 -0.56 -0.56 -0.43 -0.43 -0.13 -0.13 1.44 1.44 1.94 1.94 4.53 4.53 5.53 5.53
0.75 of the way from A to E: -0.83 -0.83 -0.55 -0.55 -0.45 -0.45 -0.13 -0.13 1.44 1.44 1.94 1.94 4.50 4.50 5.54 5.54
0.25 of the way from E to Z: -0.82 -0.75 -0.59 -0.53 -0.40 -0.32 -0.17 -0.12 1.41 1.50 1.88 2.00 4.51 4.61 5.41 5.59
0.5 of the way from E to Z: -0.67 -0.59 -0.53 -0.48 -0.32 -0.29 -0.18 -0.08 1.37 1.58 1.81 2.05 4.76 4.76 5.16 5.50
0.75 of the way from E to Z: -0.60 -0.55 -0.41 -0.36 -0.29 -0.29 -0.15 -0.02 1.33 1.72 1.78 2.11 4.73 5.06 5.18 5.41
0.25 of the way from Z to C_2: -0.60 -0.59 -0.41 -0.38 -0.30 -0.28 -0.13 -0.04 1.32 1.78 1.78 2.09 4.72 5.05 5.14 5.63
0.5 of the way from Z to C_2: -0.68 -0.61 -0.58 -0.46 -0.37 -0.25 -0.13 -0.12 1.33 1.74 1.84 2.01 4.71 4.83 5.41 5.62
0.75 of the way from Z to C_2: -0.75 -0.72 -0.67 -0.46 -0.37 -0.22 -0.14 -0.10 1.33 1.70 1.91 1.97 4.48 4.97 5.41 5.64
0.25 of the way from C_2 to Y_2: -0.79 -0.72 -0.68 -0.44 -0.33 -0.24 -0.11 -0.10 1.32 1.65 1.88 2.05 4.42 5.06 5.33 5.70
0.5 of the way from C_2 to Y_2: -0.79 -0.72 -0.64 -0.44 -0.33 -0.27 -0.12 -0.10 1.31 1.57 1.84 2.16 4.44 5.05 5.37 5.68
0.75 of the way from C_2 to Y_2: -0.79 -0.70 -0.60 -0.45 -0.35 -0.30 -0.12 -0.10 1.30 1.51 1.82 2.23 4.46 5.03 5.40 5.67
0.25 of the way from Y_2 to Γ: -0.78 -0.69 -0.61 -0.44 -0.33 -0.30 -0.14 -0.13 1.30 1.59 1.79 2.19 4.53 4.99 5.48 5.62
0.5 of the way from Y_2 to Γ: -0.71 -0.57 -0.53 -0.43 -0.32 -0.29 -0.18 -0.12 1.31 1.71 1.84 2.04 4.75 4.94 5.48 5.57
0.75 of the way from Y_2 to Γ: -0.62 -0.53 -0.49 -0.36 -0.31 -0.28 -0.10 -0.06 1.33 1.64 1.94 2.07 4.85 5.06 5.41 5.45
The density of states per eV and atom, smeared by 0.1 eV, against the energy in eV from the valence top. An orbital's share counts only what lies in the atoms' spheres. Energies with no states are left out. Columns: total, Cl p, Pd s, Pd d, Tl s, Tl p.
-6.2: 0.05 0.01 0.00 0.01 0.00 0.00
-6.0: 0.16 0.04 0.01 0.03 0.00 0.00
-5.8: 0.55 0.14 0.01 0.11 0.01 0.00
-5.6: 1.05 0.26 0.02 0.26 0.01 0.00
-5.4: 0.38 0.09 0.00 0.08 0.01 0.00
-5.2: 0.64 0.15 0.01 0.12 0.03 0.00
-5.0: 1.19 0.29 0.01 0.23 0.04 0.00
-4.8: 1.21 0.30 0.01 0.24 0.03 0.00
-4.6: 0.95 0.24 0.01 0.18 0.04 0.00
-4.4: 0.74 0.17 0.00 0.11 0.06 0.00
-4.2: 0.65 0.15 0.00 0.08 0.07 0.00
-4.0: 0.72 0.18 0.00 0.09 0.06 0.00
-3.8: 0.69 0.20 0.00 0.08 0.02 0.00
-3.6: 1.07 0.31 0.00 0.16 0.02 0.00
-3.4: 1.05 0.30 0.00 0.17 0.02 0.00
-3.2: 0.96 0.28 0.00 0.17 0.01 0.00
-3.0: 1.03 0.29 0.00 0.19 0.02 0.00
-2.8: 0.91 0.26 0.00 0.17 0.02 0.00
-2.6: 1.01 0.29 0.00 0.21 0.02 0.00
-2.4: 0.95 0.27 0.00 0.20 0.02 0.00
-2.2: 1.09 0.32 0.00 0.23 0.02 0.00
-2.0: 1.01 0.30 0.00 0.22 0.03 0.00
-1.8: 0.75 0.19 0.00 0.22 0.02 0.00
-1.6: 0.83 0.16 0.00 0.34 0.02 0.00
-1.4: 1.40 0.26 0.00 0.63 0.03 0.00
-1.2: 1.59 0.27 0.00 0.77 0.03 0.00
-1.0: 1.24 0.19 0.01 0.63 0.02 0.00
-0.8: 1.55 0.21 0.01 0.85 0.02 0.00
-0.6: 1.42 0.21 0.01 0.78 0.03 0.00
-0.4: 1.46 0.22 0.01 0.80 0.04 0.00
-0.2: 1.21 0.19 0.01 0.64 0.05 0.00
0.0: 0.44 0.08 0.00 0.22 0.03 0.00
0.2: 0.01 0.00 0.00 0.01 0.00 0.00
1.2: 0.22 0.04 0.00 0.11 0.00 0.00
1.4: 0.50 0.10 0.00 0.26 0.00 0.00
1.6: 0.48 0.10 0.00 0.24 0.00 0.00
1.8: 0.54 0.12 0.00 0.26 0.00 0.00
2.0: 0.53 0.12 0.00 0.25 0.00 0.00
2.2: 0.20 0.05 0.00 0.09 0.00 0.00
2.4: 0.02 0.00 0.00 0.01 0.00 0.00
4.4: 0.11 0.01 0.00 0.00 0.00 0.03
4.6: 0.25 0.01 0.00 0.00 0.00 0.06
4.8: 0.40 0.02 0.00 0.01 0.00 0.10
5.0: 0.42 0.02 0.00 0.01 0.00 0.10
5.2: 0.30 0.02 0.00 0.00 0.00 0.07
5.4: 0.59 0.04 0.00 0.01 0.00 0.14
5.6: 0.72 0.05 0.01 0.01 0.00 0.18
5.8: 0.82 0.06 0.01 0.01 0.00 0.22
6.0: 0.37 0.02 0.01 0.01 0.00 0.08
6.2: 0.35 0.02 0.01 0.01 0.00 0.03
6.4: 0.14 0.01 0.00 0.01 0.00 0.01
6.6: 0.20 0.02 0.01 0.01 0.00 0.01
6.8: 0.49 0.04 0.03 0.02 0.00 0.02
7.0: 0.55 0.05 0.04 0.02 0.00 0.01
7.2: 0.45 0.04 0.04 0.01 0.00 0.01
7.4: 0.58 0.05 0.05 0.02 0.00 0.02
7.6: 0.41 0.04 0.03 0.01 0.00 0.01
7.8: 0.38 0.03 0.03 0.01 0.00 0.01
8.0: 0.27 0.02 0.01 0.01 0.00 0.01
8.2: 0.27 0.02 0.01 0.01 0.00 0.01
8.4: 0.34 0.02 0.01 0.01 0.00 0.01
8.6: 0.40 0.02 0.01 0.01 0.00 0.01
8.8: 0.27 0.01 0.01 0.01 0.00 0.00

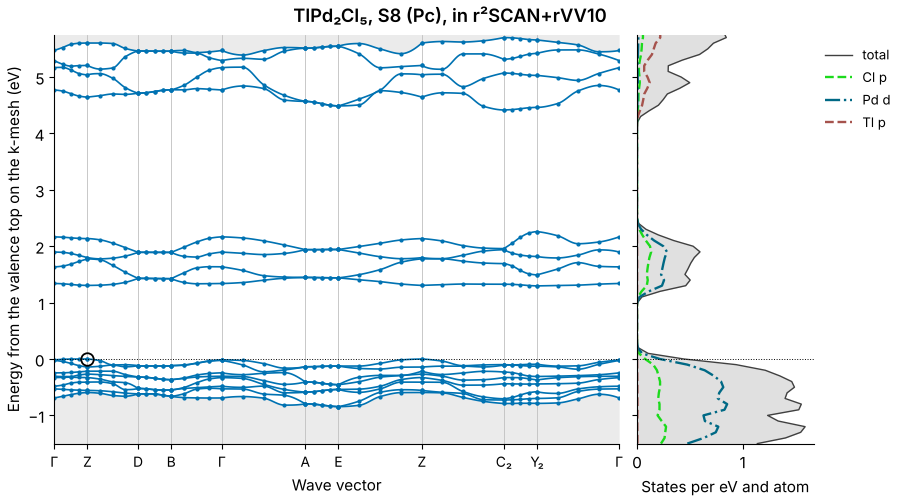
Bands and density of states of S8, in its cell of 16 atoms. The gap is 1.25 eV and indirect. The valence top lies at Z with most weight on Pd d, and the conduction bottom at k = (0.20, 0.33, 0.00) in the calculated cell's axes with most on Pd d. Dots are calculated levels and lines join them in order of energy; only 16 bands round the valence top were kept, and any others lie in the grey areas. A ring marks the valence top.

S9, an ordered state, has 32 atoms in the cell that was calculated.
Its relaxation, from the learned potential's structure, with the volume in Å³/atom, the pressure in GPa, the largest force in eV/Å and the energy in meV/atom above the last step's:
25.077 +0.78 0.223 +2.09
25.571 +0.43 0.220 +2.84
24.952 +0.48 0.117 +0.76
24.870 +0.28 0.055 +0.17
24.892 +0.03 0.023 0.00
Relaxed:
P1; a 4.613, b 7.799, c 23.103, α 86.6, β 85.6, γ 74.2
Tl 0.837 0.758 0.179
Tl 0.793 0.241 0.309
Tl 0.338 0.786 0.685
Tl 0.110 0.265 0.803
Pd 0.009 0.731 0.361
Pd 0.282 0.061 0.996
Pd 0.286 0.561 0.996
Pd 0.086 0.261 0.128
Pd 0.247 0.776 0.864
Pd 0.113 0.997 0.494
Pd 0.109 0.498 0.491
Pd 0.181 0.279 0.625
Cl 0.800 0.941 0.429
Cl 0.409 0.589 0.418
Cl 0.524 0.132 0.071
Cl 0.923 0.487 0.059
Cl 0.122 0.254 0.438
Cl 0.239 0.809 0.051
Cl 0.204 0.039 0.199
Cl 0.652 0.392 0.182
Cl 0.611 0.875 0.306
Cl 0.174 0.526 0.290
Cl 0.002 0.005 0.924
Cl 0.613 0.654 0.928
Cl 0.415 0.055 0.562
Cl 0.801 0.406 0.563
Cl 0.329 0.313 0.942
Cl 0.107 0.737 0.547
Cl 0.551 0.150 0.688
Cl 0.977 0.501 0.688
Cl 0.888 0.902 0.798
Cl 0.465 0.551 0.802
Tl has 7 or 8 Cl at 3.11–3.78 Å (uncounted ones from 3.77); Pd has 4 Cl at 2.29–2.33 Å.
By those neighbours, the Tl polyhedra share corners and edges with one another and form sheets; the Pd polyhedra share corners with one another and form chains. All the bonds between cations and anions together form a three-dimensional network.

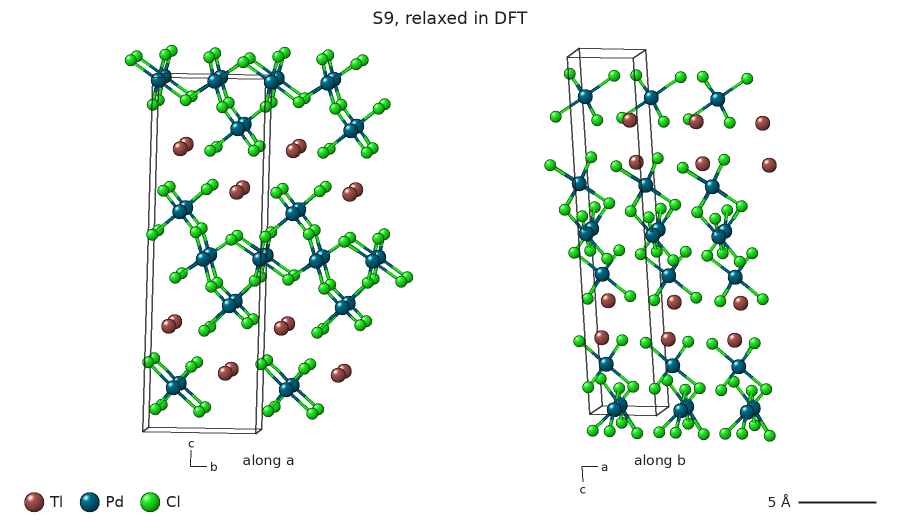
S9, relaxed in DFT, seen along a (left) and along b (right), with its conventional cell outlined. The bonds of Tl are left out.

Volume 24.89 Å³/atom. Energy +10.2 meV/atom above DFT's lowest, where the learned potential had +4.0 above its own lowest of these.
On the final k-mesh, 5×3×1, the largest force is 0.021 eV/Å.
The gap is 1.22 eV, and the smallest direct one 1.28 eV.
The valence top lies at Γ, and is 62% Pd d, 27% Cl p and 10% Tl s. Its inverse masses along x, y and z are 0.30, 0.55 and 0.08 per electron mass.
The conduction bottom lies at k = (-0.200, 0.333, 0.000) in the calculated cell's axes, and is 70% Pd d and 26% Cl p. Its inverse masses along x, y and z are 0.29, 0.46 and -0.12 per electron mass.
The relaxation and the bands in r²SCAN+rVV10 took 7501 s on 16 CPU cores (Intel(R) Xeon(R) Processor).
In our DFT code, on that code's own k-mesh, r²SCAN without rVV10 gives a gap of 1.25 eV and the hybrid with 18.1% exact exchange 2.65 eV. That share is 1/ε∞, with ε∞ = 5.52 from r²SCAN's linear response for S3, since this one's own ε∞ wasn't calculated. Adding the shift gives 2.62 eV.
The bands nearest the valence top, in eV from it:
Γ: -0.33 -0.31 -0.30 -0.24 -0.19 -0.09 -0.05 0.00 1.28 1.29 1.64 1.71 1.79 1.96 2.05 2.17
X: -0.33 -0.30 -0.29 -0.25 -0.20 -0.11 -0.03 0.00 1.28 1.29 1.62 1.72 1.84 1.90 2.07 2.17
Y: -0.48 -0.40 -0.36 -0.27 -0.22 -0.10 -0.10 -0.07 1.35 1.39 1.42 1.49 1.77 1.87 1.88 2.00
Z: -0.40 -0.38 -0.33 -0.26 -0.22 -0.15 -0.12 -0.10 1.25 1.29 1.42 1.68 1.79 1.84 1.90 2.21
R: -0.53 -0.50 -0.46 -0.40 -0.27 -0.17 -0.14 -0.11 1.35 1.39 1.40 1.48 1.77 1.85 1.93 2.00
T: -0.52 -0.47 -0.46 -0.41 -0.26 -0.18 -0.15 -0.11 1.35 1.39 1.40 1.48 1.77 1.85 1.94 2.00
U: -0.41 -0.39 -0.30 -0.27 -0.23 -0.15 -0.13 -0.10 1.25 1.29 1.50 1.53 1.80 1.81 2.07 2.13
V: -0.47 -0.41 -0.37 -0.26 -0.22 -0.10 -0.10 -0.06 1.35 1.39 1.42 1.49 1.77 1.87 1.88 2.00
0.5 of the way from Γ to X: -0.33 -0.30 -0.29 -0.24 -0.20 -0.10 -0.04 0.00 1.28 1.29 1.63 1.71 1.81 1.93 2.06 2.17
0.5 of the way from Y to Γ: -0.40 -0.36 -0.28 -0.25 -0.20 -0.10 -0.09 -0.06 1.29 1.30 1.61 1.65 1.74 1.84 2.01 2.08
0.5 of the way from Γ to Z: -0.38 -0.37 -0.32 -0.28 -0.26 -0.19 -0.17 -0.14 1.26 1.27 1.67 1.72 1.75 1.83 2.01 2.07
0.5 of the way from R to Γ: -0.41 -0.37 -0.35 -0.31 -0.26 -0.21 -0.16 -0.11 1.29 1.34 1.48 1.57 1.77 1.85 1.98 2.08
0.5 of the way from Γ to T: -0.42 -0.39 -0.34 -0.31 -0.25 -0.22 -0.16 -0.11 1.29 1.34 1.48 1.57 1.75 1.88 1.97 2.09
0.5 of the way from U to Γ: -0.39 -0.37 -0.31 -0.28 -0.26 -0.20 -0.16 -0.14 1.26 1.27 1.68 1.71 1.75 1.84 2.00 2.08
0.5 of the way from Γ to V: -0.41 -0.35 -0.28 -0.24 -0.21 -0.11 -0.09 -0.06 1.29 1.30 1.61 1.65 1.76 1.81 2.03 2.07
The density of states per eV and atom, smeared by 0.1 eV, against the energy in eV from the valence top. An orbital's share counts only what lies in the atoms' spheres. Energies with no states are left out. Columns: total, Cl p, Pd d, Tl s, Tl p.
-6.2: 0.07 0.02 0.01 0.00 0.00
-6.0: 0.22 0.06 0.04 0.00 0.00
-5.8: 0.61 0.16 0.13 0.01 0.00
-5.6: 0.74 0.18 0.19 0.01 0.00
-5.4: 0.59 0.14 0.12 0.02 0.00
-5.2: 0.89 0.21 0.16 0.04 0.00
-5.0: 1.17 0.29 0.23 0.04 0.00
-4.8: 1.11 0.27 0.21 0.04 0.00
-4.6: 0.88 0.21 0.15 0.05 0.00
-4.4: 0.69 0.16 0.10 0.06 0.00
-4.2: 0.73 0.17 0.10 0.07 0.00
-4.0: 0.64 0.17 0.09 0.04 0.00
-3.8: 0.75 0.22 0.09 0.02 0.00
-3.6: 1.08 0.31 0.16 0.02 0.00
-3.4: 1.02 0.29 0.17 0.02 0.00
-3.2: 1.01 0.29 0.18 0.02 0.00
-3.0: 1.01 0.29 0.18 0.02 0.00
-2.8: 0.96 0.27 0.19 0.02 0.00
-2.6: 1.03 0.29 0.21 0.03 0.00
-2.4: 0.92 0.27 0.19 0.02 0.00
-2.2: 1.00 0.30 0.21 0.03 0.00
-2.0: 0.96 0.28 0.21 0.03 0.00
-1.8: 0.83 0.21 0.25 0.02 0.00
-1.6: 0.94 0.19 0.38 0.02 0.00
-1.4: 1.38 0.25 0.64 0.03 0.00
-1.2: 1.61 0.27 0.80 0.03 0.00
-1.0: 1.23 0.18 0.65 0.02 0.00
-0.8: 1.48 0.20 0.82 0.02 0.00
-0.6: 1.58 0.23 0.86 0.03 0.00
-0.4: 1.47 0.23 0.79 0.04 0.00
-0.2: 1.06 0.17 0.55 0.04 0.00
0.0: 0.32 0.05 0.16 0.02 0.00
0.2: 0.01 0.00 0.00 0.00 0.00
1.0: 0.01 0.00 0.01 0.00 0.00
1.2: 0.35 0.07 0.18 0.00 0.00
1.4: 0.42 0.08 0.22 0.00 0.00
1.6: 0.48 0.10 0.24 0.00 0.00
1.8: 0.59 0.13 0.29 0.00 0.00
2.0: 0.46 0.11 0.22 0.00 0.00
2.2: 0.18 0.04 0.08 0.00 0.00
2.4: 0.01 0.00 0.00 0.00 0.00
4.2: 0.08 0.00 0.00 0.00 0.02
4.4: 0.26 0.01 0.00 0.00 0.06
4.6: 0.27 0.01 0.00 0.00 0.06
4.8: 0.42 0.02 0.01 0.00 0.10
5.0: 0.30 0.02 0.00 0.00 0.07
5.2: 0.42 0.03 0.01 0.00 0.10
5.4: 0.47 0.03 0.01 0.00 0.12
5.6: 0.65 0.04 0.01 0.00 0.16
5.8: 0.71 0.05 0.01 0.00 0.18
6.0: 0.33 0.02 0.01 0.00 0.07
6.2: 0.35 0.02 0.01 0.00 0.04
6.4: 0.21 0.01 0.01 0.00 0.02
6.6: 0.25 0.02 0.01 0.00 0.01
6.8: 0.45 0.04 0.01 0.00 0.01
7.0: 0.49 0.04 0.02 0.00 0.01
7.2: 0.53 0.04 0.02 0.00 0.01
7.4: 0.54 0.04 0.02 0.00 0.02
7.6: 0.44 0.04 0.01 0.00 0.01
7.8: 0.44 0.04 0.01 0.00 0.01
8.0: 0.31 0.02 0.01 0.00 0.01
8.2: 0.32 0.03 0.01 0.00 0.01
8.4: 0.37 0.03 0.01 0.00 0.01
8.6: 0.26 0.01 0.01 0.00 0.01

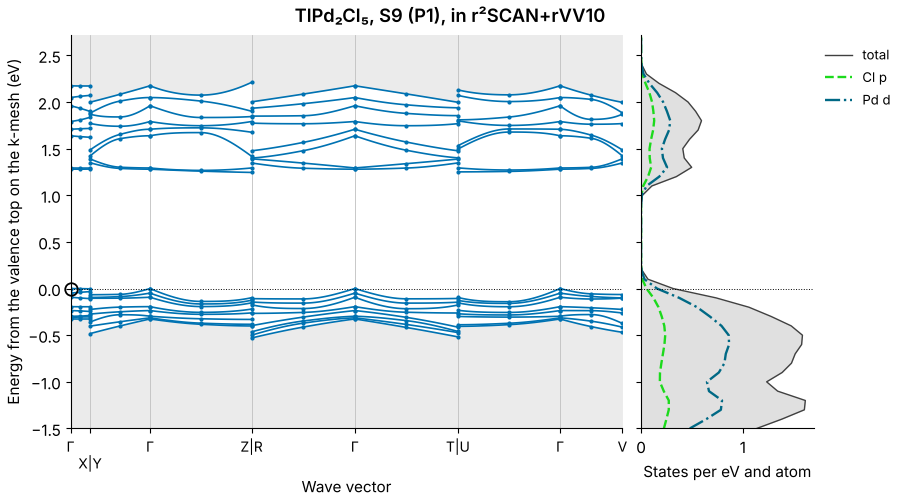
Bands and density of states of S9, in its cell of 32 atoms. The gap is 1.22 eV and indirect. The valence top lies at Γ with most weight on Pd d, and the conduction bottom at k = (-0.20, 0.33, 0.00) in the calculated cell's axes with most on Pd d. Dots are calculated levels and lines join them in order of energy; only 16 bands round the valence top were kept, and any others lie in the grey areas. A ring marks the valence top.
